# The electronic structure of Na15TaVSbO15, state by state

The nominal charges in Na15TaVSbO15 are Na +1, Ta +5, V +5, Sb +5 and O -2. A search with a learned interatomic potential found its low states, of which a few were chosen to stand for the rest. The states were relaxed in DFT (VASP 6.6.1, r²SCAN+rVV10, PAW, a cutoff of 600 eV, no spin-orbit coupling and no U), keeping their symmetry. They were picked by the potential's energies, as the lowest states of the close polymorphs and of some unlike ones, with samples of the orderings, so some low states are left out. The relaxations used a coarser k-mesh than the final energies and bands. A structure is given by its space group, its conventional cell in Å and degrees, and one atom of each site, with its Wyckoff position and fractional coordinates. Wave vectors and meshes refer to the primitive cell that was calculated, which isn't always the one printed. An atom's neighbours are those within 1.2 times the distance of its nearest, with each distance scaled by the two atoms' covalent radii, and any within the sum of those radii.

F1-1, one ordering of polymorph F1, has 33 atoms in the cell that was calculated.
Its relaxation, from the learned potential's structure, with the volume in Å³/atom, the pressure in GPa, the largest force in eV/Å and the energy in meV/atom above the last step's:
13.492 -0.24 0.296 +1.08
13.224 +0.95 0.299 +0.67
13.281 +0.16 0.065 +0.09
13.341 -0.28 0.107 +0.28
13.281 +0.16 0.065 +0.09
13.549 -0.98 0.079 +0.94
13.297 +0.06 0.070 +0.06
13.298 +0.08 0.012 0.00
Relaxed:
Cm; a 16.621, b 9.765, c 5.695, α 90.0, β 108.3, γ 90.0
Na 4b 0.286 0.308 0.255
Na 4b 0.790 0.674 0.741
Na 4b 0.961 0.835 0.098
Na 4b 0.963 0.691 0.594
Na 2a 0.475 0.500 0.656
Na 4b 0.131 0.325 0.453
Na 4b 0.133 0.155 0.913
Na 2a 0.137 0.500 0.952
Na 2a 0.774 0.500 0.182
Ta 2a 0.285 0.500 0.697
V 2a 0.950 0.500 0.164
Sb 2a 0.626 0.500 0.415
O 2a 0.551 0.500 0.063
O 4b 0.889 0.642 0.168
O 2a 0.704 0.500 0.766
O 2a 0.987 0.500 0.912
O 2a 0.216 0.500 0.370
O 4b 0.051 0.149 0.498
O 4b 0.698 0.649 0.332
O 2a 0.031 0.500 0.434
O 4b 0.230 0.637 0.847
O 4b 0.870 0.143 0.688
Na has 4 or 5 O at 2.24–2.55 Å; Ta has 5 O at 1.86–1.99 Å; V has 4 O at 1.70–1.73 Å; Sb has 6 O at 2.00–2.07 Å.
By those neighbours, the Na polyhedra share corners and edges with one another and form a three-dimensional network; no two Ta share an anion; no two V share an anion; no two Sb share an anion. All the bonds between cations and anions together form a three-dimensional network.

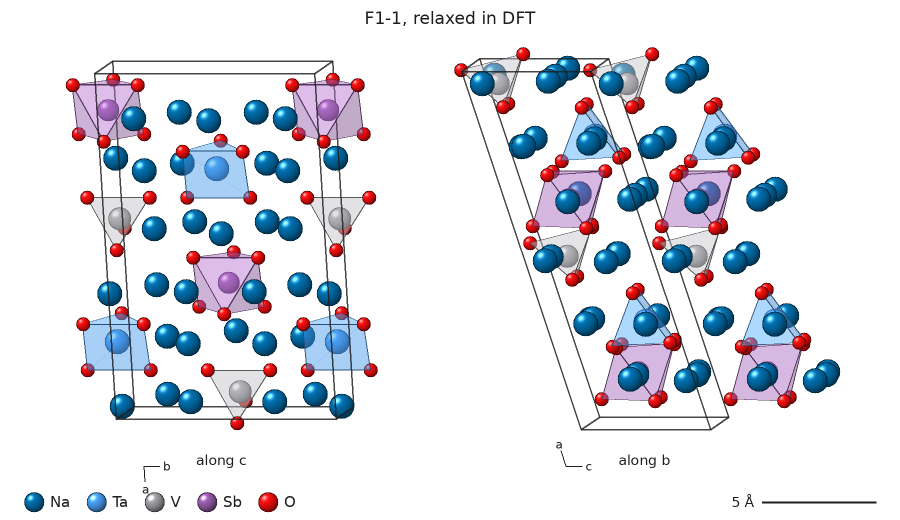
F1-1, relaxed in DFT, seen along c (left) and along b (right), with its conventional cell outlined. Polyhedra are drawn round Ta, V and Sb, and the bonds of Na are left out.

Volume 13.30 Å³/atom. Energy 0.0 meV/atom above DFT's lowest, where the learned potential had 0.0 above its own lowest of these.
On the final k-mesh, 4×3×3, the largest force is 0.017 eV/Å.
The gap is 2.48 eV, and the smallest direct one 2.53 eV.
The valence top lies at k = (0.500, 0.333, 0.333) in the calculated cell's axes, and is 99% O p. Its inverse masses along x, y and z are 0.04, 0.03 and 0.30 per electron mass.
The conduction bottom lies at k = (0.000, 0.000, 0.000) in the calculated cell's axes, and is 41% Na s, 28% O s, 11% O p, 6% Sb s and 4% V d. Its inverse masses along x, y and z are 1.68, 1.61 and 1.89 per electron mass.
The relaxation and the bands in r²SCAN+rVV10 took 121.1 CPU core-hours.
In our DFT code, on that code's own k-mesh, r²SCAN without rVV10 gives a gap of 2.59 eV and the hybrid with 35.4% exact exchange 5.51 eV. That share is 1/ε∞, with ε∞ = 2.82 from r²SCAN's linear response for this state. Adding the shift gives 5.39 eV.
The bands nearest the valence top, in eV from it:
Γ: -0.67 -0.64 -0.56 -0.38 -0.33 -0.14 -0.06 -0.06 2.48 2.62 2.67 3.74 3.88 3.98 4.17 4.65
C: -0.70 -0.66 -0.62 -0.39 -0.31 -0.20 -0.07 -0.07 2.60 2.67 3.13 3.48 3.83 3.98 4.08 4.17
C_2: -0.70 -0.66 -0.62 -0.39 -0.31 -0.20 -0.07 -0.07 2.60 2.67 3.13 3.48 3.83 3.98 4.08 4.17
Y_2: -0.67 -0.67 -0.60 -0.39 -0.29 -0.20 -0.08 -0.06 2.58 2.68 3.21 3.35 3.85 4.02 4.16 4.20
M_2: -0.64 -0.61 -0.61 -0.51 -0.33 -0.07 -0.06 0.01 2.54 2.61 3.71 3.78 3.97 4.03 4.15 4.98
D: -0.70 -0.68 -0.58 -0.51 -0.32 -0.11 -0.06 -0.01 2.52 2.61 3.70 3.80 3.99 4.10 4.27 4.72
D_2: -0.70 -0.68 -0.58 -0.51 -0.32 -0.11 -0.06 -0.01 2.52 2.61 3.70 3.80 3.99 4.10 4.27 4.72
A: -0.67 -0.63 -0.57 -0.51 -0.28 -0.10 -0.08 -0.01 2.55 2.60 3.77 3.82 3.95 3.98 4.26 4.65
L_2: -0.69 -0.68 -0.59 -0.51 -0.31 -0.11 -0.06 -0.01 2.52 2.61 3.70 3.80 3.99 4.13 4.23 4.76
V_2: -0.69 -0.66 -0.63 -0.39 -0.32 -0.18 -0.08 -0.06 2.62 2.67 2.99 3.41 3.91 4.01 4.17 4.21
0.2 of the way from Γ to C: -0.67 -0.64 -0.58 -0.38 -0.33 -0.15 -0.06 -0.06 2.52 2.62 2.67 3.67 3.94 3.99 4.17 4.56
0.4 of the way from Γ to C: -0.66 -0.65 -0.61 -0.39 -0.33 -0.16 -0.07 -0.06 2.62 2.64 2.68 3.59 3.95 4.04 4.17 4.36
0.6 of the way from Γ to C: -0.68 -0.66 -0.63 -0.39 -0.32 -0.18 -0.07 -0.06 2.61 2.67 2.84 3.55 3.92 4.06 4.17 4.18
0.8 of the way from Γ to C: -0.69 -0.66 -0.63 -0.39 -0.32 -0.19 -0.07 -0.07 2.61 2.67 3.01 3.53 3.84 4.00 4.11 4.17
0.2 of the way from C_2 to Y_2: -0.70 -0.67 -0.61 -0.39 -0.30 -0.20 -0.07 -0.06 2.59 2.67 3.16 3.44 3.84 4.00 4.07 4.17
0.4 of the way from C_2 to Y_2: -0.69 -0.67 -0.61 -0.39 -0.30 -0.20 -0.07 -0.06 2.59 2.67 3.19 3.40 3.85 4.02 4.08 4.17
0.6 of the way from C_2 to Y_2: -0.68 -0.67 -0.61 -0.39 -0.30 -0.20 -0.07 -0.06 2.58 2.67 3.20 3.37 3.85 4.02 4.12 4.17
0.8 of the way from C_2 to Y_2: -0.68 -0.67 -0.60 -0.39 -0.29 -0.20 -0.08 -0.06 2.58 2.67 3.21 3.35 3.85 4.02 4.15 4.18
0.2 of the way from Y_2 to Γ: -0.67 -0.67 -0.60 -0.39 -0.30 -0.19 -0.07 -0.06 2.58 2.68 3.06 3.45 3.85 4.01 4.16 4.24
0.4 of the way from Y_2 to Γ: -0.67 -0.67 -0.59 -0.39 -0.31 -0.18 -0.07 -0.06 2.59 2.68 2.85 3.56 3.86 4.01 4.17 4.37
0.6 of the way from Y_2 to Γ: -0.67 -0.67 -0.58 -0.38 -0.32 -0.16 -0.07 -0.06 2.58 2.67 2.68 3.65 3.87 4.00 4.17 4.51
0.8 of the way from Y_2 to Γ: -0.67 -0.65 -0.57 -0.38 -0.33 -0.15 -0.06 -0.06 2.52 2.62 2.67 3.71 3.88 3.99 4.17 4.61
0.2 of the way from Γ to M_2: -0.67 -0.63 -0.57 -0.43 -0.32 -0.13 -0.06 -0.06 2.56 2.63 2.66 3.77 3.89 3.98 4.16 4.66
0.4 of the way from Γ to M_2: -0.66 -0.61 -0.58 -0.55 -0.32 -0.10 -0.06 -0.06 2.61 2.63 2.83 3.83 3.91 3.98 4.14 4.71
0.6 of the way from Γ to M_2: -0.66 -0.62 -0.59 -0.57 -0.32 -0.08 -0.06 -0.04 2.59 2.62 3.16 3.88 3.94 4.00 4.14 4.79
0.8 of the way from Γ to M_2: -0.65 -0.61 -0.59 -0.54 -0.33 -0.07 -0.06 -0.01 2.55 2.61 3.50 3.86 3.96 4.02 4.15 4.91
0.2 of the way from M_2 to D: -0.65 -0.62 -0.60 -0.51 -0.33 -0.08 -0.06 0.00 2.54 2.61 3.71 3.79 3.96 4.05 4.16 4.96
0.4 of the way from M_2 to D: -0.66 -0.63 -0.60 -0.51 -0.33 -0.08 -0.06 0.00 2.54 2.62 3.71 3.79 3.95 4.07 4.18 4.91
0.6 of the way from M_2 to D: -0.68 -0.65 -0.59 -0.51 -0.33 -0.09 -0.06 0.00 2.53 2.62 3.70 3.80 3.96 4.08 4.21 4.84
0.8 of the way from M_2 to D: -0.69 -0.67 -0.59 -0.51 -0.32 -0.10 -0.06 0.00 2.53 2.62 3.70 3.80 3.98 4.09 4.25 4.77
0.2 of the way from D_2 to A: -0.71 -0.67 -0.58 -0.51 -0.30 -0.12 -0.07 -0.01 2.53 2.61 3.72 3.80 3.98 4.11 4.28 4.69
0.4 of the way from D_2 to A: -0.71 -0.65 -0.57 -0.51 -0.29 -0.11 -0.07 -0.01 2.53 2.61 3.75 3.79 3.95 4.10 4.28 4.67
0.6 of the way from D_2 to A: -0.69 -0.64 -0.57 -0.51 -0.29 -0.11 -0.07 -0.01 2.54 2.60 3.77 3.79 3.93 4.07 4.27 4.66
0.8 of the way from D_2 to A: -0.68 -0.63 -0.57 -0.51 -0.28 -0.10 -0.08 -0.01 2.55 2.60 3.78 3.81 3.93 4.02 4.26 4.65
0.2 of the way from A to Γ: -0.67 -0.62 -0.57 -0.54 -0.28 -0.10 -0.08 -0.02 2.56 2.60 3.59 3.83 3.95 3.98 4.18 4.74
0.4 of the way from A to Γ: -0.68 -0.63 -0.59 -0.58 -0.29 -0.09 -0.07 -0.06 2.59 2.61 3.22 3.82 3.93 3.96 4.14 4.76
0.6 of the way from A to Γ: -0.66 -0.61 -0.59 -0.54 -0.30 -0.10 -0.07 -0.07 2.61 2.63 2.85 3.78 3.91 3.97 4.14 4.71
0.8 of the way from A to Γ: -0.67 -0.64 -0.57 -0.43 -0.32 -0.13 -0.06 -0.06 2.57 2.62 2.66 3.75 3.89 3.98 4.16 4.67
0.2 of the way from L_2 to Γ: -0.69 -0.67 -0.58 -0.54 -0.31 -0.11 -0.06 -0.02 2.54 2.62 3.60 3.79 3.96 4.09 4.20 4.70
0.4 of the way from L_2 to Γ: -0.67 -0.64 -0.61 -0.57 -0.31 -0.10 -0.06 -0.05 2.57 2.62 3.27 3.76 3.93 4.08 4.15 4.62
0.6 of the way from L_2 to Γ: -0.69 -0.62 -0.60 -0.54 -0.32 -0.11 -0.07 -0.06 2.62 2.62 2.89 3.73 3.94 4.04 4.14 4.59
0.8 of the way from L_2 to Γ: -0.67 -0.63 -0.58 -0.43 -0.32 -0.13 -0.06 -0.06 2.58 2.63 2.67 3.73 3.92 3.98 4.16 4.62
0.2 of the way from Γ to V_2: -0.67 -0.65 -0.57 -0.38 -0.33 -0.15 -0.06 -0.06 2.51 2.62 2.67 3.69 3.92 3.98 4.17 4.58
0.4 of the way from Γ to V_2: -0.66 -0.66 -0.59 -0.38 -0.33 -0.16 -0.07 -0.06 2.60 2.63 2.68 3.62 3.94 4.01 4.17 4.44
0.6 of the way from Γ to V_2: -0.67 -0.66 -0.61 -0.39 -0.32 -0.17 -0.07 -0.06 2.61 2.67 2.77 3.53 3.94 4.05 4.17 4.29
0.8 of the way from Γ to V_2: -0.69 -0.66 -0.62 -0.39 -0.32 -0.18 -0.07 -0.06 2.62 2.67 2.92 3.46 3.92 4.03 4.17 4.21
The density of states per eV and atom, smeared by 0.1 eV, against the energy in eV from the valence top. An orbital's share counts only what lies in the atoms' spheres. Energies with no states are left out. Columns: total, O p, V d, Sb s, Sb p, Ta d.
-7.0: 0.01 0.00 0.00 0.00 0.00 0.00
-6.8: 0.21 0.06 0.00 0.07 0.00 0.00
-6.6: 0.08 0.02 0.00 0.03 0.00 0.00
-5.0: 0.02 0.01 0.00 0.00 0.00 0.00
-4.8: 0.19 0.10 0.04 0.00 0.00 0.00
-4.6: 0.73 0.37 0.16 0.00 0.00 0.00
-4.4: 0.53 0.27 0.10 0.00 0.00 0.00
-4.2: 0.06 0.03 0.01 0.00 0.00 0.00
-4.0: 0.13 0.08 0.00 0.00 0.00 0.01
-3.8: 0.49 0.28 0.00 0.00 0.00 0.05
-3.6: 0.67 0.37 0.01 0.00 0.02 0.06
-3.4: 1.18 0.65 0.01 0.00 0.06 0.08
-3.2: 1.06 0.60 0.01 0.00 0.05 0.06
-3.0: 0.34 0.20 0.00 0.00 0.01 0.01
-2.8: 0.06 0.04 0.00 0.00 0.00 0.00
-2.6: 0.03 0.02 0.00 0.00 0.00 0.00
-2.4: 0.44 0.30 0.00 0.00 0.00 0.00
-2.2: 0.72 0.48 0.00 0.00 0.00 0.00
-2.0: 0.65 0.41 0.00 0.00 0.00 0.01
-1.8: 0.55 0.33 0.00 0.00 0.00 0.00
-1.6: 0.34 0.21 0.00 0.00 0.00 0.00
-1.4: 0.48 0.32 0.00 0.00 0.00 0.00
-1.2: 0.66 0.44 0.00 0.00 0.00 0.00
-1.0: 0.60 0.41 0.00 0.00 0.00 0.00
-0.8: 1.03 0.71 0.00 0.00 0.00 0.00
-0.6: 0.99 0.69 0.00 0.00 0.00 0.00
-0.4: 0.35 0.25 0.00 0.00 0.00 0.00
-0.2: 0.49 0.36 0.00 0.00 0.00 0.00
0.0: 0.52 0.38 0.00 0.00 0.00 0.00
0.2: 0.02 0.02 0.00 0.00 0.00 0.00
2.4: 0.08 0.01 0.05 0.00 0.00 0.00
2.6: 0.46 0.08 0.30 0.00 0.00 0.00
2.8: 0.12 0.02 0.06 0.00 0.00 0.00
3.0: 0.06 0.01 0.00 0.00 0.00 0.00
3.2: 0.06 0.01 0.00 0.00 0.00 0.00
3.4: 0.09 0.01 0.01 0.00 0.00 0.00
3.6: 0.16 0.02 0.03 0.00 0.00 0.00
3.8: 0.30 0.05 0.10 0.00 0.00 0.00
4.0: 0.48 0.10 0.19 0.00 0.00 0.01
4.2: 0.35 0.07 0.12 0.00 0.00 0.01
4.4: 0.13 0.02 0.01 0.00 0.00 0.01
4.6: 0.09 0.01 0.00 0.00 0.00 0.01
4.8: 0.19 0.03 0.01 0.00 0.00 0.02
5.0: 0.18 0.03 0.01 0.00 0.00 0.03
5.2: 0.32 0.06 0.00 0.01 0.00 0.15
5.4: 0.51 0.10 0.00 0.01 0.00 0.22
5.6: 0.27 0.07 0.00 0.03 0.00 0.06
5.8: 0.09 0.03 0.00 0.01 0.00 0.01
6.0: 0.05 0.01 0.00 0.00 0.00 0.00
6.2: 0.12 0.01 0.00 0.00 0.00 0.01
6.4: 0.16 0.02 0.00 0.00 0.00 0.02
6.6: 0.15 0.02 0.00 0.00 0.00 0.01
6.8: 0.20 0.02 0.00 0.00 0.00 0.01
7.0: 0.20 0.02 0.00 0.00 0.00 0.01
7.2: 0.19 0.02 0.00 0.00 0.00 0.01
7.4: 0.21 0.02 0.00 0.00 0.00 0.01
7.6: 0.21 0.02 0.00 0.00 0.00 0.01
7.8: 0.22 0.02 0.00 0.00 0.01 0.01
8.0: 0.27 0.03 0.00 0.00 0.01 0.00
8.2: 0.28 0.03 0.00 0.00 0.01 0.00
8.4: 0.26 0.03 0.00 0.00 0.01 0.00
8.6: 0.29 0.03 0.00 0.00 0.01 0.01
8.8: 0.25 0.03 0.00 0.00 0.01 0.00
9.0: 0.27 0.03 0.00 0.00 0.01 0.01
9.2: 0.28 0.03 0.00 0.00 0.01 0.01
9.4: 0.21 0.02 0.00 0.00 0.01 0.01
9.6: 0.34 0.04 0.00 0.00 0.01 0.01
9.8: 0.34 0.04 0.00 0.00 0.02 0.01
10.0: 0.31 0.04 0.00 0.00 0.02 0.02
10.2: 0.32 0.04 0.00 0.00 0.02 0.02
10.4: 0.39 0.05 0.00 0.00 0.02 0.02
10.6: 0.47 0.07 0.00 0.00 0.02 0.03
10.8: 0.42 0.06 0.00 0.00 0.02 0.02
11.0: 0.51 0.07 0.00 0.00 0.02 0.02
11.2: 0.53 0.07 0.00 0.00 0.01 0.02
11.4: 0.45 0.06 0.00 0.00 0.01 0.01
11.6: 0.44 0.06 0.00 0.00 0.01 0.01
11.8: 0.34 0.04 0.00 0.00 0.01 0.01
12.0: 0.25 0.03 0.00 0.00 0.01 0.01
12.2: 0.29 0.03 0.00 0.00 0.01 0.01
12.4: 0.30 0.03 0.00 0.00 0.01 0.01
12.6: 0.36 0.04 0.00 0.00 0.01 0.01
12.8: 0.39 0.04 0.00 0.00 0.01 0.01
13.0: 0.30 0.03 0.00 0.00 0.01 0.00
13.2: 0.29 0.02 0.00 0.00 0.01 0.00
13.4: 0.24 0.02 0.00 0.00 0.01 0.00
13.6: 0.33 0.03 0.00 0.00 0.01 0.00
13.8: 0.30 0.02 0.00 0.00 0.01 0.00
14.0: 0.30 0.02 0.00 0.00 0.01 0.00

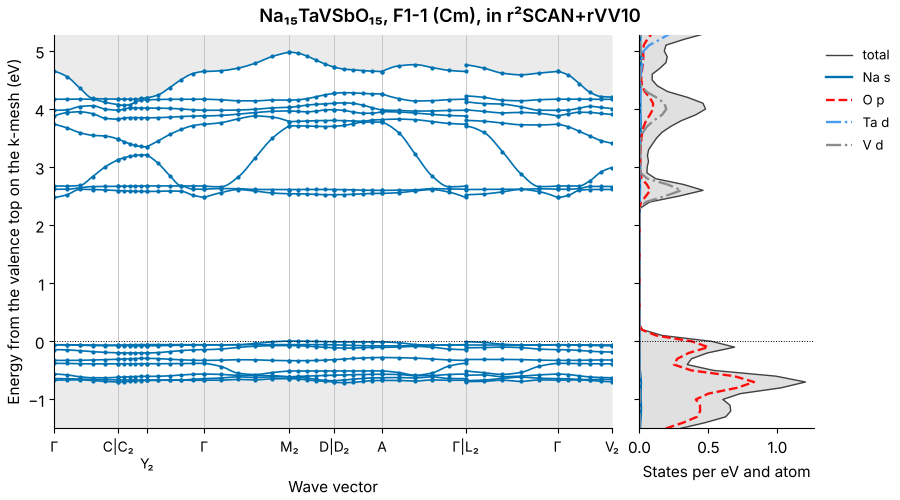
Bands and density of states of F1-1, in its cell of 33 atoms. The gap is 2.48 eV and indirect. The valence top lies at k = (0.50, 0.33, 0.33) in the calculated cell's axes with most weight on O p, and the conduction bottom at Γ with most on Na s. Dots are calculated levels and lines join them in order of energy; only 16 bands round the valence top were kept, and any others lie in the grey areas.

F1-2, an ordering of polymorph F1, has 33 atoms in the cell that was calculated.
Relaxed:
Cm; a 16.625, b 9.750, c 5.702, α 90.0, β 108.1, γ 90.0
Na 4b 0.285 0.311 0.259
Na 4b 0.789 0.672 0.741
Na 4b 0.961 0.836 0.101
Na 4b 0.963 0.689 0.591
Na 2a 0.475 0.500 0.655
Na 4b 0.131 0.326 0.453
Na 4b 0.132 0.154 0.913
Na 2a 0.137 0.500 0.961
Na 2a 0.774 0.500 0.182
Ta 2a 0.626 0.500 0.416
V 2a 0.949 0.500 0.160
Sb 2a 0.286 0.500 0.707
O 2a 0.551 0.500 0.065
O 4b 0.888 0.642 0.166
O 2a 0.703 0.500 0.765
O 2a 0.985 0.500 0.906
O 2a 0.216 0.500 0.368
O 4b 0.051 0.149 0.499
O 4b 0.698 0.647 0.332
O 2a 0.030 0.500 0.428
O 4b 0.228 0.640 0.848
O 4b 0.869 0.144 0.688
Na has 4 or 5 O at 2.24–2.67 Å; Ta has 6 O at 2.00–2.06 Å; V has 4 O at 1.70–1.73 Å; Sb has 5 O at 1.92–2.00 Å.
By those neighbours, the Na polyhedra share corners and edges with one another and form a three-dimensional network; no two Ta share an anion; no two V share an anion; no two Sb share an anion. All the bonds between cations and anions together form a three-dimensional network.
Volume 13.31 Å³/atom. Energy +7.4 meV/atom above DFT's lowest, where the learned potential had +7.8 above its own lowest of these.
On the final k-mesh, 4×3×3, the largest force is 0.040 eV/Å.
The gap is 2.03 eV, and the smallest direct one 2.08 eV.
The valence top lies at k = (0.500, 0.333, 0.333) in the calculated cell's axes, and is 99% O p. Its inverse masses along x, y and z are 0.04, 0.04 and 0.30 per electron mass.
The conduction bottom lies at k = (0.000, 0.000, 0.000) in the calculated cell's axes, and is 34% O p, 23% Na s, 18% O s, 13% Sb s and 3% Sb p. Its inverse masses along x, y and z are 1.66, 1.52 and 1.54 per electron mass.
The relaxation and the bands in r²SCAN+rVV10 took 23.17 CPU core-hours.
In our DFT code, on that code's own k-mesh, r²SCAN without rVV10 gives a gap of 2.15 eV and the hybrid with 35.4% exact exchange 4.99 eV. That share is 1/ε∞, with ε∞ = 2.82 from r²SCAN's linear response for F1-1. Adding the shift gives 4.87 eV.

F1-SQS, a special quasirandom structure of polymorph F1, has 33 atoms in the cell that was calculated.
Relaxed:
Cm; a 16.693, b 9.781, c 5.685, α 90.0, β 109.0, γ 90.0
Na 4b 0.714 0.313 0.743
Na 4b 0.210 0.679 0.260
Na 4b 0.046 0.847 0.902
Na 4b 0.037 0.699 0.398
Na 2a 0.528 0.500 0.349
Na 4b 0.864 0.325 0.539
Na 4b 0.869 0.151 0.087
Na 2a 0.862 0.500 0.075
Na 2a 0.227 0.500 0.813
Ta 2a 0.048 0.500 0.836
V 2a 0.714 0.500 0.312
Sb 2a 0.374 0.500 0.585
O 2a 0.450 0.500 0.939
O 4b 0.114 0.652 0.825
O 2a 0.294 0.500 0.232
O 2a 0.012 0.500 0.115
O 2a 0.781 0.500 0.617
O 4b 0.949 0.148 0.502
O 4b 0.302 0.649 0.669
O 2a 0.958 0.500 0.545
O 4b 0.762 0.629 0.159
O 4b 0.134 0.135 0.318
Na has 4 or 5 O at 2.22–2.63 Å; Ta has 4 O at 1.83–1.87 Å; V has 5 O at 1.73–1.89 Å, not counting any longer bonds; Sb has 6 O at 2.00–2.07 Å.
By those neighbours, the Na polyhedra share corners and edges with one another and form a three-dimensional network; no two Ta share an anion; no two V share an anion; no two Sb share an anion. All the bonds between cations and anions together form a three-dimensional network.
Volume 13.30 Å³/atom. Energy +45.8 meV/atom above DFT's lowest, where the learned potential had +49.5 above its own lowest of these.
On the final k-mesh, 4×3×3, the largest force is 0.014 eV/Å.
The gap is 2.16 eV, and the smallest direct one 2.18 eV.
The valence top lies at k = (0.500, 0.333, 0.333) in the calculated cell's axes, and is 99% O p. Its inverse masses along x, y and z are 0.05, 0.09 and 0.03 per electron mass.
The conduction bottom lies at k = (0.000, 0.000, 0.000) in the calculated cell's axes, and is 40% Na s, 29% O s, 11% O p, 6% Sb s and 5% Ta s. Its inverse masses along x, y and z are 1.58, 1.77 and 1.84 per electron mass.
The relaxation and the bands in r²SCAN+rVV10 took 14.08 CPU core-hours.
In our DFT code, on that code's own k-mesh, r²SCAN without rVV10 gives a gap of 2.26 eV and the hybrid with 35.4% exact exchange 5.17 eV. That share is 1/ε∞, with ε∞ = 2.82 from r²SCAN's linear response for F1-1. Adding the shift gives 5.07 eV.

F2-1, one ordering of polymorph F2, has 33 atoms in the cell that was calculated.
Its relaxation, from the learned potential's structure, with the volume in Å³/atom, the pressure in GPa, the largest force in eV/Å and the energy in meV/atom above the last step's:
13.576 -0.23 0.296 +1.07
13.306 +0.96 0.298 +0.63
13.380 +0.09 0.024 0.00
Relaxed:
P1; a 5.710, b 9.642, c 9.671, α 61.2, β 73.3, γ 74.6
Na 0.141 0.482 0.793
Na 0.414 0.492 0.499
Na 0.150 0.792 0.484
Na 0.886 0.796 0.795
Na 0.975 0.653 0.306
Na 0.976 0.306 0.658
Na 0.490 0.175 0.797
Na 0.175 0.129 0.141
Na 0.685 0.316 0.968
Na 0.675 0.967 0.318
Na 0.489 0.801 0.178
Na 0.336 0.976 0.634
Na 0.788 0.519 0.105
Na 0.860 0.100 0.508
Na 0.316 0.648 0.974
Ta 0.931 0.986 0.985
V 0.439 0.288 0.338
Sb 0.648 0.643 0.644
O 0.936 0.041 0.760
O 0.903 0.759 0.045
O 0.605 0.057 0.057
O 0.569 0.715 0.424
O 0.564 0.422 0.724
O 0.089 0.898 0.171
O 0.360 0.493 0.244
O 0.246 0.175 0.343
O 0.451 0.234 0.533
O 0.736 0.864 0.571
O 0.722 0.574 0.867
O 0.000 0.565 0.566
O 0.294 0.718 0.720
O 0.731 0.242 0.243
O 0.077 0.181 0.906
Na has 4 or 5 O at 2.22–2.69 Å (uncounted ones from 2.76); Ta has 5 O at 1.86–2.01 Å; V has 4 O at 1.71–1.73 Å; Sb has 6 O at 2.01–2.07 Å.
By those neighbours, the Na polyhedra share corners and edges with one another and form a three-dimensional network; no two Ta share an anion; no two V share an anion; no two Sb share an anion. All the bonds between cations and anions together form a three-dimensional network.

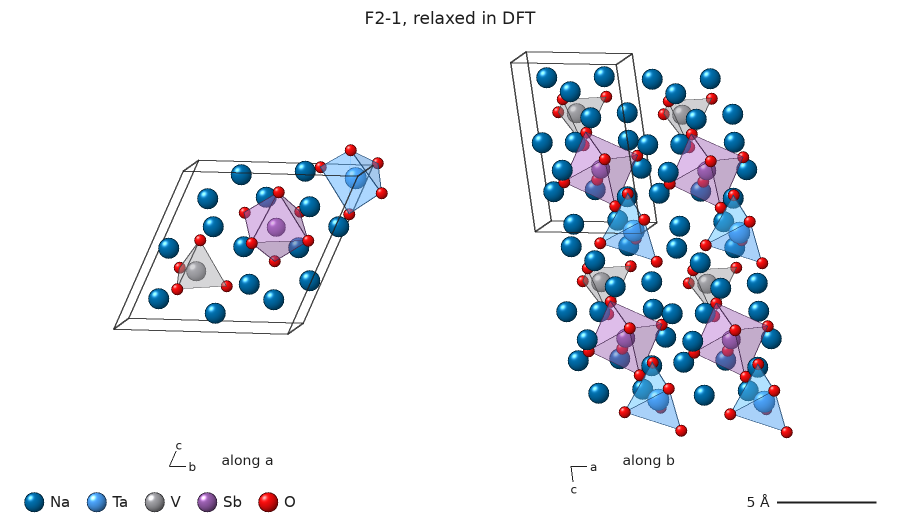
F2-1, relaxed in DFT, seen along a (left) and along b (right), with its conventional cell outlined. Polyhedra are drawn round Ta, V and Sb, and the bonds of Na are left out.

Volume 13.38 Å³/atom. Energy +0.5 meV/atom above DFT's lowest, where the learned potential had +0.1 above its own lowest of these.
On the final k-mesh, 4×3×3, the largest force is 0.026 eV/Å.
The gap is 2.40 eV, and the smallest direct one 2.44 eV.
The valence top lies at k = (0.500, 0.333, 0.333) in the calculated cell's axes, and is 99% O p. Its inverse masses along x, y and z are 0.28, 0.04 and 0.02 per electron mass.
The conduction bottom lies at k = (0.000, 0.000, 0.000) in the calculated cell's axes, and is 33% Na s, 22% O s, 19% V d, 14% O p and 4% Sb s. Its inverse masses along x, y and z are 1.70, 1.44 and 1.55 per electron mass.
The relaxation and the bands in r²SCAN+rVV10 took 12.22 CPU core-hours.
In our DFT code, on that code's own k-mesh, r²SCAN without rVV10 gives a gap of 2.52 eV and the hybrid with 35.4% exact exchange 5.43 eV. That share is 1/ε∞, with ε∞ = 2.82 from r²SCAN's linear response for F1-1, since this one's own ε∞ wasn't calculated. Adding the shift gives 5.31 eV.
The density of states per eV and atom, smeared by 0.1 eV, against the energy in eV from the valence top. An orbital's share counts only what lies in the atoms' spheres. Energies with no states are left out. Columns: total, O p, V d, Sb s, Sb p, Ta d.
-7.0: 0.01 0.00 0.00 0.00 0.00 0.00
-6.8: 0.21 0.06 0.00 0.07 0.00 0.00
-6.6: 0.08 0.02 0.00 0.03 0.00 0.00
-5.0: 0.01 0.00 0.00 0.00 0.00 0.00
-4.8: 0.20 0.10 0.05 0.00 0.00 0.00
-4.6: 0.80 0.41 0.17 0.00 0.00 0.00
-4.4: 0.43 0.22 0.09 0.00 0.00 0.00
-4.2: 0.07 0.04 0.01 0.00 0.00 0.00
-4.0: 0.14 0.08 0.00 0.00 0.00 0.01
-3.8: 0.52 0.29 0.00 0.00 0.00 0.05
-3.6: 0.73 0.40 0.01 0.00 0.02 0.07
-3.4: 1.21 0.66 0.01 0.00 0.07 0.08
-3.2: 1.01 0.58 0.01 0.00 0.04 0.04
-3.0: 0.31 0.19 0.00 0.00 0.01 0.01
-2.8: 0.01 0.01 0.00 0.00 0.00 0.00
-2.6: 0.03 0.02 0.00 0.00 0.00 0.00
-2.4: 0.47 0.32 0.00 0.00 0.00 0.00
-2.2: 0.75 0.49 0.00 0.00 0.00 0.00
-2.0: 0.64 0.41 0.00 0.00 0.00 0.00
-1.8: 0.54 0.33 0.00 0.00 0.00 0.00
-1.6: 0.34 0.21 0.00 0.00 0.00 0.00
-1.4: 0.51 0.34 0.00 0.00 0.00 0.00
-1.2: 0.67 0.45 0.00 0.00 0.00 0.00
-1.0: 0.58 0.40 0.00 0.00 0.00 0.00
-0.8: 1.03 0.71 0.00 0.00 0.00 0.00
-0.6: 0.94 0.66 0.00 0.00 0.00 0.00
-0.4: 0.39 0.28 0.00 0.00 0.00 0.00
-0.2: 0.45 0.32 0.00 0.00 0.00 0.00
0.0: 0.50 0.36 0.00 0.00 0.00 0.00
0.2: 0.02 0.02 0.00 0.00 0.00 0.00
2.4: 0.11 0.02 0.07 0.00 0.00 0.00
2.6: 0.43 0.07 0.28 0.00 0.00 0.00
2.8: 0.11 0.02 0.05 0.00 0.00 0.00
3.0: 0.07 0.01 0.01 0.00 0.00 0.00
3.2: 0.08 0.01 0.01 0.00 0.00 0.00
3.4: 0.14 0.02 0.02 0.00 0.00 0.00
3.6: 0.20 0.03 0.05 0.00 0.00 0.00
3.8: 0.36 0.06 0.12 0.00 0.00 0.00
4.0: 0.35 0.07 0.12 0.00 0.00 0.01
4.2: 0.24 0.05 0.09 0.00 0.00 0.00
4.4: 0.16 0.03 0.05 0.00 0.00 0.01
4.6: 0.13 0.02 0.02 0.00 0.00 0.01
4.8: 0.06 0.01 0.00 0.00 0.00 0.01
5.0: 0.23 0.04 0.00 0.01 0.00 0.08
5.2: 0.44 0.08 0.00 0.01 0.00 0.19
5.4: 0.33 0.07 0.00 0.02 0.00 0.13
5.6: 0.21 0.05 0.00 0.01 0.00 0.07
5.8: 0.10 0.02 0.00 0.01 0.00 0.01
6.0: 0.18 0.04 0.00 0.01 0.00 0.01

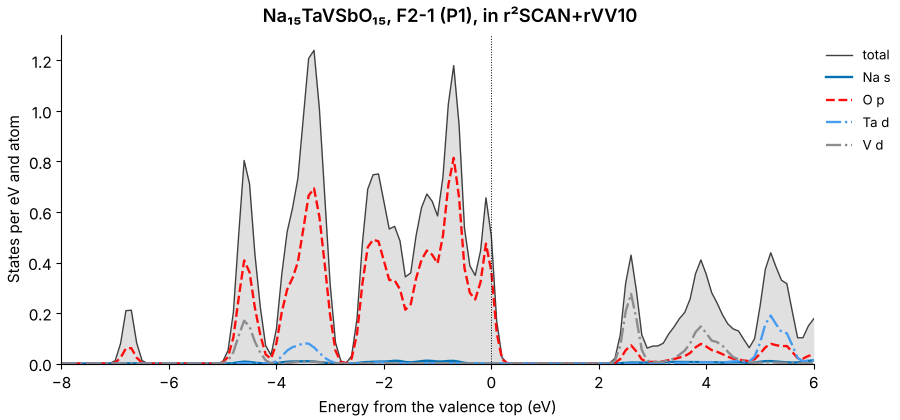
Density of states of F2-1, smeared by 0.1 eV. The gap on the k-mesh is 2.40 eV. The valence top has most weight on O p, and the conduction bottom on Na s. No bands along a path were calculated for this cell of 33 atoms.

F2-2, an ordering of polymorph F2, has 33 atoms in the cell that was calculated.
Relaxed:
P1; a 5.710, b 9.645, c 9.674, α 61.1, β 73.3, γ 74.6
Na 0.140 0.484 0.791
Na 0.414 0.493 0.498
Na 0.149 0.793 0.484
Na 0.884 0.797 0.793
Na 0.973 0.652 0.308
Na 0.973 0.309 0.657
Na 0.494 0.174 0.799
Na 0.181 0.130 0.140
Na 0.685 0.315 0.967
Na 0.674 0.969 0.315
Na 0.490 0.807 0.176
Na 0.336 0.977 0.633
Na 0.784 0.521 0.105
Na 0.859 0.101 0.506
Na 0.316 0.647 0.972
Ta 0.646 0.644 0.643
V 0.438 0.287 0.338
Sb 0.940 0.985 0.983
O 0.931 0.043 0.758
O 0.902 0.760 0.045
O 0.602 0.058 0.056
O 0.567 0.715 0.425
O 0.562 0.425 0.722
O 0.084 0.898 0.176
O 0.354 0.492 0.243
O 0.249 0.170 0.347
O 0.452 0.235 0.533
O 0.736 0.864 0.570
O 0.721 0.575 0.866
O 0.998 0.566 0.566
O 0.294 0.719 0.718
O 0.731 0.245 0.243
O 0.079 0.184 0.904
Na has 4 or 5 O at 2.23–2.64 Å (uncounted ones from 2.71); Ta has 6 O at 2.00–2.06 Å; V has 4 O at 1.71–1.73 Å; Sb has 5 O at 1.92–2.01 Å.
By those neighbours, the Na polyhedra share corners and edges with one another and form a three-dimensional network; no two Ta share an anion; no two V share an anion; no two Sb share an anion. All the bonds between cations and anions together form a three-dimensional network.
Volume 13.38 Å³/atom. Energy +8.0 meV/atom above DFT's lowest, where the learned potential had +7.9 above its own lowest of these.
On the final k-mesh, 4×3×3, the largest force is 0.040 eV/Å.
The gap is 2.00 eV, and the smallest direct one 2.03 eV.
The valence top lies at k = (0.500, 0.333, 0.333) in the calculated cell's axes, and is 99% O p. Its inverse masses along x, y and z are 0.26, 0.04 and 0.02 per electron mass.
The conduction bottom lies at k = (0.000, 0.000, 0.000) in the calculated cell's axes, and is 33% O p, 23% Na s, 18% O s, 12% Sb s and 3% V d. Its inverse masses along x, y and z are 1.58, 1.51 and 1.55 per electron mass.
The relaxation and the bands in r²SCAN+rVV10 took 30.43 CPU core-hours.
In our DFT code, on that code's own k-mesh, r²SCAN without rVV10 gives a gap of 2.11 eV and the hybrid with 35.4% exact exchange 4.95 eV. That share is 1/ε∞, with ε∞ = 2.82 from r²SCAN's linear response for F1-1, since this one's own ε∞ wasn't calculated. Adding the shift gives 4.83 eV.

F3-1, one ordering of polymorph F3, has 33 atoms in the cell that was calculated.
Its relaxation, from the learned potential's structure, with the volume in Å³/atom, the pressure in GPa, the largest force in eV/Å and the energy in meV/atom above the last step's:
13.576 -0.22 0.298 +1.10
13.306 +0.96 0.300 +0.62
13.377 +0.09 0.018 0.00
Relaxed:
P1; a 5.671, b 9.614, c 9.706, α 61.5, β 74.5, γ 74.1
Na 0.761 0.591 0.933
Na 0.286 0.459 0.092
Na 0.108 0.972 0.261
Na 0.404 0.655 0.239
Na 0.369 0.970 0.948
Na 0.413 0.259 0.642
Na 0.926 0.128 0.773
Na 0.584 0.445 0.782
Na 0.104 0.282 0.948
Na 0.075 0.624 0.621
Na 0.930 0.789 0.098
Na 0.568 0.797 0.427
Na 0.277 0.109 0.437
Na 0.765 0.972 0.566
Na 0.842 0.263 0.254
Ta 0.325 0.783 0.756
V 0.857 0.427 0.474
Sb 0.604 0.119 0.103
O 0.958 0.042 0.030
O 0.023 0.532 0.292
O 0.252 0.199 0.178
O 0.841 0.239 0.501
O 0.554 0.524 0.492
O 0.650 0.710 0.683
O 0.522 0.192 0.882
O 0.687 0.341 0.033
O 0.523 0.894 0.173
O 0.686 0.042 0.322
O 0.995 0.400 0.624
O 0.175 0.859 0.566
O 0.328 0.008 0.700
O 0.164 0.593 0.849
O 0.358 0.723 0.978
Na has 4 to 6 O at 2.21–2.59 Å; Ta has 5 O at 1.86–2.00 Å; V has 4 O at 1.71–1.72 Å; Sb has 6 O at 2.00–2.08 Å.
By those neighbours, the Na polyhedra share corners and edges with one another and form a three-dimensional network; no two Ta share an anion; no two V share an anion; no two Sb share an anion. All the bonds between cations and anions together form a three-dimensional network.

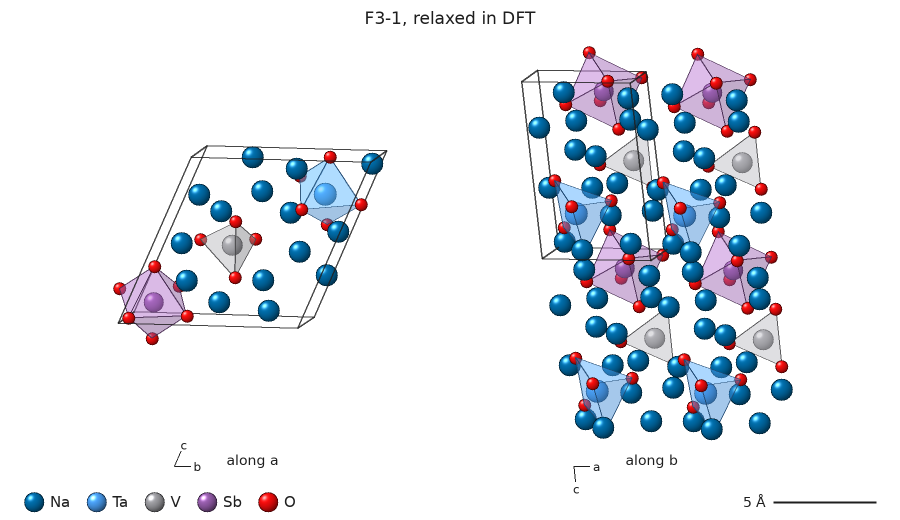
F3-1, relaxed in DFT, seen along a (left) and along b (right), with its conventional cell outlined. Polyhedra are drawn round Ta, V and Sb, and the bonds of Na are left out.

Volume 13.38 Å³/atom. Energy +3.1 meV/atom above DFT's lowest, where the learned potential had +3.0 above its own lowest of these.
On the final k-mesh, 4×3×3, the largest force is 0.018 eV/Å.
The gap is 2.30 eV, and the smallest direct one 2.35 eV.
The valence top lies at k = (0.500, 0.333, 0.333) in the calculated cell's axes, and is 99% O p. Its inverse masses along x, y and z are 0.32, 0.01 and 0.04 per electron mass.
The conduction bottom lies at k = (0.000, 0.000, 0.000) in the calculated cell's axes, and is 31% V d, 26% Na s, 17% O s, 14% O p and 4% Sb s. Its inverse masses along x, y and z are 1.65, 1.45 and 1.23 per electron mass.
The relaxation and the bands in r²SCAN+rVV10 took 94.83 CPU core-hours.
In our DFT code, on that code's own k-mesh, r²SCAN without rVV10 gives a gap of 2.42 eV and the hybrid with 35.4% exact exchange 5.34 eV. That share is 1/ε∞, with ε∞ = 2.82 from r²SCAN's linear response for F1-1, since this one's own ε∞ wasn't calculated. Adding the shift gives 5.22 eV.
The density of states per eV and atom, smeared by 0.1 eV, against the energy in eV from the valence top. An orbital's share counts only what lies in the atoms' spheres. Energies with no states are left out. Columns: total, O p, V d, Sb s, Sb p, Ta d.
-7.0: 0.02 0.00 0.00 0.01 0.00 0.00
-6.8: 0.22 0.06 0.00 0.07 0.00 0.00
-6.6: 0.07 0.02 0.00 0.02 0.00 0.00
-4.8: 0.15 0.08 0.03 0.00 0.00 0.00
-4.6: 0.74 0.38 0.16 0.00 0.00 0.00
-4.4: 0.56 0.28 0.11 0.00 0.00 0.00
-4.2: 0.06 0.03 0.01 0.00 0.00 0.00
-4.0: 0.13 0.07 0.00 0.00 0.00 0.01
-3.8: 0.59 0.33 0.00 0.00 0.00 0.06
-3.6: 0.74 0.41 0.01 0.00 0.02 0.07
-3.4: 1.09 0.60 0.01 0.00 0.07 0.07
-3.2: 1.02 0.59 0.01 0.00 0.04 0.05
-3.0: 0.35 0.21 0.00 0.00 0.01 0.01
-2.8: 0.01 0.01 0.00 0.00 0.00 0.00
-2.6: 0.02 0.01 0.00 0.00 0.00 0.00
-2.4: 0.43 0.28 0.00 0.00 0.00 0.00
-2.2: 0.79 0.53 0.00 0.00 0.00 0.00
-2.0: 0.63 0.40 0.00 0.00 0.00 0.00
-1.8: 0.51 0.31 0.00 0.00 0.00 0.00
-1.6: 0.40 0.25 0.00 0.00 0.00 0.00
-1.4: 0.49 0.33 0.00 0.00 0.00 0.00
-1.2: 0.68 0.45 0.00 0.00 0.00 0.00
-1.0: 0.59 0.40 0.00 0.00 0.00 0.00
-0.8: 1.01 0.70 0.00 0.00 0.00 0.00
-0.6: 0.94 0.66 0.00 0.00 0.00 0.00
-0.4: 0.40 0.29 0.00 0.00 0.00 0.00
-0.2: 0.47 0.34 0.00 0.00 0.00 0.00
0.0: 0.48 0.35 0.00 0.00 0.00 0.00
0.2: 0.02 0.02 0.00 0.00 0.00 0.00
2.2: 0.01 0.00 0.00 0.00 0.00 0.00
2.4: 0.11 0.02 0.07 0.00 0.00 0.00
2.6: 0.44 0.07 0.28 0.00 0.00 0.00
2.8: 0.12 0.02 0.05 0.00 0.00 0.00
3.0: 0.07 0.01 0.00 0.00 0.00 0.00
3.2: 0.07 0.01 0.00 0.00 0.00 0.00
3.4: 0.08 0.01 0.01 0.00 0.00 0.00
3.6: 0.19 0.03 0.04 0.00 0.00 0.00
3.8: 0.38 0.07 0.13 0.00 0.00 0.01
4.0: 0.49 0.10 0.19 0.00 0.00 0.01
4.2: 0.22 0.04 0.07 0.00 0.00 0.01
4.4: 0.16 0.02 0.02 0.00 0.00 0.01
4.6: 0.09 0.01 0.01 0.00 0.00 0.01
4.8: 0.03 0.01 0.00 0.00 0.00 0.01
5.0: 0.29 0.05 0.01 0.01 0.00 0.09
5.2: 0.39 0.07 0.01 0.02 0.00 0.14
5.4: 0.43 0.09 0.00 0.02 0.00 0.16
5.6: 0.30 0.06 0.00 0.01 0.00 0.09
5.8: 0.08 0.02 0.00 0.00 0.00 0.02
6.0: 0.02 0.00 0.00 0.00 0.00 0.00

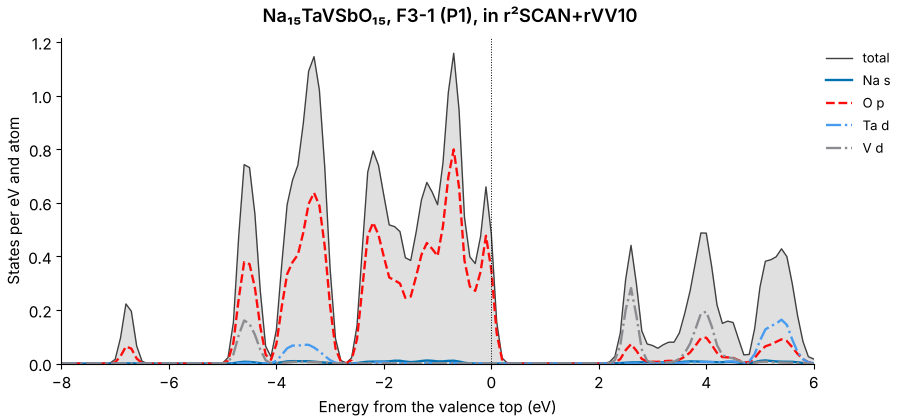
Density of states of F3-1, smeared by 0.1 eV. The gap on the k-mesh is 2.30 eV. The valence top has most weight on O p, and the conduction bottom on V d. No bands along a path were calculated for this cell of 33 atoms.

F3-2, an ordering of polymorph F3, has 33 atoms in the cell that was calculated.
Relaxed:
P1; a 5.673, b 9.611, c 9.713, α 61.4, β 74.6, γ 74.2
Na 0.758 0.592 0.930
Na 0.287 0.456 0.095
Na 0.106 0.972 0.260
Na 0.402 0.654 0.242
Na 0.369 0.970 0.949
Na 0.415 0.260 0.642
Na 0.924 0.126 0.775
Na 0.583 0.446 0.782
Na 0.103 0.281 0.948
Na 0.067 0.624 0.622
Na 0.927 0.789 0.102
Na 0.566 0.796 0.430
Na 0.278 0.109 0.436
Na 0.760 0.968 0.568
Na 0.841 0.262 0.254
Ta 0.603 0.119 0.103
V 0.861 0.426 0.475
Sb 0.315 0.783 0.759
O 0.956 0.042 0.030
O 0.031 0.531 0.295
O 0.252 0.198 0.178
O 0.843 0.239 0.500
O 0.559 0.523 0.491
O 0.651 0.710 0.684
O 0.521 0.192 0.884
O 0.687 0.338 0.034
O 0.521 0.894 0.174
O 0.685 0.042 0.321
O 0.997 0.396 0.627
O 0.172 0.859 0.565
O 0.331 0.008 0.699
O 0.167 0.586 0.851
O 0.354 0.723 0.980
Na has 4 to 6 O at 2.23–2.71 Å (uncounted ones from 2.72); Ta has 6 O at 2.00–2.07 Å; V has 4 O at 1.72 Å; Sb has 5 O at 1.92–2.00 Å.
By those neighbours, the Na polyhedra share corners and edges with one another and form a three-dimensional network; no two Ta share an anion; no two V share an anion; no two Sb share an anion. All the bonds between cations and anions together form a three-dimensional network.
Volume 13.38 Å³/atom. Energy +9.7 meV/atom above DFT's lowest, where the learned potential had +9.8 above its own lowest of these.
On the final k-mesh, 4×3×3, the largest force is 0.036 eV/Å.
The gap is 1.94 eV, and the smallest direct one 1.98 eV.
The valence top lies at k = (0.500, 0.333, 0.333) in the calculated cell's axes, and is 99% O p. Its inverse masses along x, y and z are 0.28, 0.01 and 0.04 per electron mass.
The conduction bottom lies at k = (0.000, 0.000, 0.000) in the calculated cell's axes, and is 32% O p, 22% Na s, 17% O s, 10% Sb s and 5% V d. Its inverse masses along x, y and z are 1.61, 1.61 and 1.43 per electron mass.
The relaxation and the bands in r²SCAN+rVV10 took 23.33 CPU core-hours.
In our DFT code, on that code's own k-mesh, r²SCAN without rVV10 gives a gap of 2.05 eV and the hybrid with 35.4% exact exchange 4.88 eV. That share is 1/ε∞, with ε∞ = 2.82 from r²SCAN's linear response for F1-1, since this one's own ε∞ wasn't calculated. Adding the shift gives 4.76 eV.

F4-1, an ordered state, has 33 atoms in the cell that was calculated.
Relaxed:
P1; a 5.656, b 5.677, c 15.890, α 87.2, β 85.6, γ 61.4
Na 0.462 0.196 0.530
Na 0.916 0.947 0.850
Na 0.876 0.825 0.324
Na 0.566 0.210 0.006
Na 0.958 0.596 0.007
Na 0.230 0.540 0.177
Na 0.521 0.550 0.340
Na 0.887 0.381 0.667
Na 0.578 0.896 0.174
Na 0.259 0.292 0.844
Na 0.225 0.668 0.692
Na 0.159 0.912 0.521
Na 0.195 0.972 0.999
Na 0.271 0.190 0.336
Na 0.621 0.989 0.695
Ta 0.952 0.169 0.188
V 0.843 0.610 0.488
Sb 0.629 0.576 0.857
O 0.889 0.296 0.924
O 0.791 0.339 0.505
O 0.270 0.021 0.638
O 0.902 0.957 0.103
O 0.299 0.605 0.920
O 0.879 0.635 0.776
O 0.140 0.532 0.427
O 0.611 0.214 0.247
O 0.882 0.497 0.245
O 0.207 0.899 0.255
O 0.881 0.735 0.578
O 0.573 0.853 0.433
O 0.186 0.237 0.104
O 0.577 0.892 0.919
O 0.583 0.364 0.770
Na has 4 or 5 O at 2.17–2.68 Å (uncounted ones from 2.72); Ta has 5 O at 1.88–1.99 Å; V has 4 O at 1.70–1.75 Å; Sb has 5 O at 1.91–1.99 Å.
By those neighbours, the Na polyhedra share corners and edges with one another and form a three-dimensional network; no two Ta share an anion; no two V share an anion; no two Sb share an anion. All the bonds between cations and anions together form a three-dimensional network.
Volume 13.53 Å³/atom. Energy +33.7 meV/atom above DFT's lowest, where the learned potential had +32.8 above its own lowest of these.
On the final k-mesh, 5×5×2, the largest force is 0.041 eV/Å.
The gap is 1.61 eV, and direct.
The valence top lies at k = (0.000, 0.000, 0.000) in the calculated cell's axes, and is 95% O p. Its inverse masses along x, y and z are 0.16, 0.20 and 0.00 per electron mass.
The conduction bottom lies at k = (0.000, 0.000, 0.000) in the calculated cell's axes, and is 30% O p, 25% Na s, 19% O s, 10% Sb s and 5% V d. Its inverse masses along x, y and z are 1.73, 1.71 and 1.20 per electron mass.
The relaxation and the bands in r²SCAN+rVV10 took 20.47 CPU core-hours.
In our DFT code, on that code's own k-mesh, r²SCAN without rVV10 gives a gap of 1.67 eV and the hybrid with 35.4% exact exchange 4.36 eV. That share is 1/ε∞, with ε∞ = 2.82 from r²SCAN's linear response for F1-1, since this one's own ε∞ wasn't calculated. Adding the shift gives 4.30 eV.

F4-10, an ordering of polymorph S4, has 33 atoms in the cell that was calculated.
Relaxed:
P1; a 5.613, b 5.619, c 16.286, α 91.7, β 98.3, γ 119.4
Na 0.320 0.498 0.150
Na 0.808 0.238 0.496
Na 0.720 0.687 0.830
Na 0.440 0.151 0.337
Na 0.194 0.845 0.495
Na 0.476 0.772 0.000
Na 0.402 0.970 0.834
Na 0.843 0.394 0.007
Na 0.619 0.119 0.172
Na 0.058 0.509 0.331
Na 0.560 0.938 0.665
Na 0.005 0.839 0.191
Na 0.005 0.365 0.836
Na 0.936 0.561 0.666
Na 0.533 0.570 0.505
Ta 0.097 0.017 0.005
V 0.677 0.762 0.332
Sb 0.314 0.316 0.666
O 0.811 0.036 0.922
O 0.214 0.518 0.583
O 0.977 0.978 0.665
O 0.915 0.086 0.090
O 0.093 0.759 0.919
O 0.597 0.297 0.750
O 0.516 0.842 0.415
O 0.982 0.057 0.327
O 0.412 0.787 0.260
O 0.658 0.503 0.251
O 0.496 0.233 0.582
O 0.777 0.570 0.410
O 0.197 0.811 0.083
O 0.423 0.352 0.011
O 0.313 0.578 0.750
Na has 4 or 5 O at 2.18–2.62 Å; Ta has 5 O at 1.86–1.99 Å; V has 5 O at 1.72–1.89 Å, not counting any longer bonds; Sb has 5 O at 1.91–1.99 Å.
By those neighbours, the Na polyhedra share corners and edges with one another and form a three-dimensional network; no two Ta share an anion; no two V share an anion; no two Sb share an anion. All the bonds between cations and anions together form a three-dimensional network.
Volume 13.33 Å³/atom. Energy +39.6 meV/atom above DFT's lowest, where the learned potential had +40.7 above its own lowest of these.
On the final k-mesh, 5×5×2, the largest force is 0.020 eV/Å.
The gap is 2.20 eV, and direct.
The valence top lies at k = (0.000, 0.000, 0.000) in the calculated cell's axes, and is 99% O p. Its inverse masses along x, y and z are 0.05, 0.04 and 0.00 per electron mass.
The conduction bottom lies at k = (0.000, 0.000, 0.000) in the calculated cell's axes, and is 31% O p, 20% Na s, 19% O s, 17% Sb s and 6% V d. Its inverse masses along x, y and z are 1.73, 1.82 and 0.44 per electron mass.
The relaxation and the bands in r²SCAN+rVV10 took 19.9 CPU core-hours.
In our DFT code, on that code's own k-mesh, r²SCAN without rVV10 gives a gap of 2.25 eV and the hybrid with 35.4% exact exchange 5.28 eV. That share is 1/ε∞, with ε∞ = 2.82 from r²SCAN's linear response for F1-1, since this one's own ε∞ wasn't calculated. Adding the shift gives 5.23 eV.

S10, an ordered state, has 33 atoms in the cell that was calculated.
Its relaxation, from the learned potential's structure, with the volume in Å³/atom, the pressure in GPa, the largest force in eV/Å and the energy in meV/atom above the last step's:
13.333 -0.25 0.276 +1.24
13.068 +0.88 0.283 +0.59
13.105 +0.12 0.025 0.00
Relaxed:
Cm; a 14.295, b 9.693, c 6.377, α 90.0, β 101.8, γ 90.0
Na 2a 0.150 0.500 0.794
Na 4b 0.170 0.830 0.305
Na 4b 0.019 0.682 0.471
Na 4b 0.176 0.803 0.814
Na 4b 0.014 0.670 0.984
Na 4b 0.840 0.161 0.124
Na 2a 0.844 0.500 0.171
Na 2a 0.483 0.500 0.452
Na 4b 0.841 0.832 0.633
Ta 2a 0.533 0.500 0.971
V 2a 0.857 0.500 0.725
Sb 2a 0.177 0.500 0.309
O 2a 0.666 0.500 0.035
O 4b 0.005 0.857 0.746
O 4b 0.001 0.862 0.174
O 2a 0.322 0.500 0.378
O 2a 0.782 0.500 0.477
O 4b 0.840 0.356 0.871
O 2a 0.973 0.500 0.696
O 4b 0.180 0.353 0.084
O 2a 0.031 0.500 0.244
O 4b 0.180 0.650 0.537
Na has 4 to 6 O at 2.25–2.62 Å; Ta has 5 O at 1.86–1.98 Å; V has 4 O at 1.70–1.72 Å; Sb has 6 O at 2.02–2.05 Å.
By those neighbours, the Na polyhedra share corners and edges with one another and form a three-dimensional network; no two Ta share an anion; no two V share an anion; no two Sb share an anion. All the bonds between cations and anions together form a three-dimensional network.

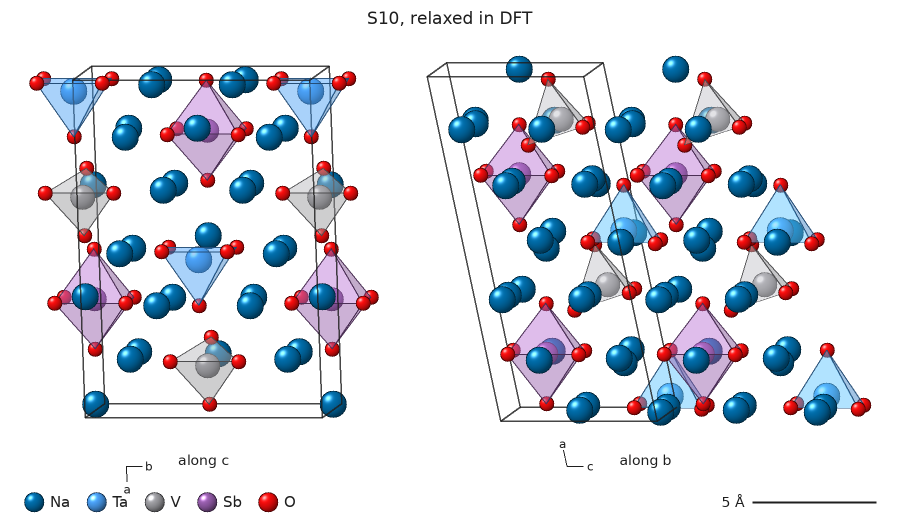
S10, relaxed in DFT, seen along c (left) and along b (right), with its conventional cell outlined. Polyhedra are drawn round Ta, V and Sb, and the bonds of Na are left out.

Volume 13.10 Å³/atom. Energy +3.7 meV/atom above DFT's lowest, where the learned potential had +5.8 above its own lowest of these.
On the final k-mesh, 4×3×3, the largest force is 0.024 eV/Å.
The gap is 2.44 eV, and direct.
The valence top lies at k = (0.000, 0.000, 0.000) in the calculated cell's axes, and is 99% O p. Its inverse masses along x, y and z are 0.01, 0.09 and 0.42 per electron mass.
The conduction bottom lies at k = (0.000, 0.000, 0.000) in the calculated cell's axes, and is 34% Na s, 21% O s, 19% V d, 13% O p and 6% Sb s. Its inverse masses along x, y and z are 1.72, 1.36 and 1.68 per electron mass.
The relaxation and the bands in r²SCAN+rVV10 took 16.03 CPU core-hours.
In our DFT code, on that code's own k-mesh, r²SCAN without rVV10 gives a gap of 2.53 eV and the hybrid with 35.4% exact exchange 5.44 eV. That share is 1/ε∞, with ε∞ = 2.82 from r²SCAN's linear response for F1-1, since this one's own ε∞ wasn't calculated. Adding the shift gives 5.35 eV.
The density of states per eV and atom, smeared by 0.1 eV, against the energy in eV from the valence top. An orbital's share counts only what lies in the atoms' spheres. Energies with no states are left out. Columns: total, O p, V d, Sb s, Sb p, Ta d.
-7.0: 0.02 0.00 0.00 0.01 0.00 0.00
-6.8: 0.21 0.06 0.00 0.07 0.00 0.00
-6.6: 0.08 0.02 0.00 0.03 0.00 0.00
-4.8: 0.05 0.03 0.01 0.00 0.00 0.00
-4.6: 0.62 0.32 0.14 0.00 0.00 0.00
-4.4: 0.72 0.36 0.14 0.00 0.00 0.00
-4.2: 0.13 0.06 0.02 0.00 0.00 0.00
-4.0: 0.07 0.04 0.00 0.00 0.00 0.00
-3.8: 0.33 0.19 0.00 0.00 0.00 0.02
-3.6: 0.77 0.42 0.01 0.00 0.02 0.06
-3.4: 0.98 0.53 0.01 0.00 0.06 0.07
-3.2: 0.97 0.54 0.01 0.00 0.04 0.07
-3.0: 0.68 0.40 0.00 0.00 0.01 0.04
-2.8: 0.14 0.09 0.00 0.00 0.00 0.01
-2.6: 0.02 0.01 0.00 0.00 0.00 0.00
-2.4: 0.31 0.20 0.00 0.00 0.00 0.00
-2.2: 0.68 0.45 0.00 0.00 0.00 0.00
-2.0: 0.64 0.41 0.00 0.00 0.00 0.00
-1.8: 0.73 0.45 0.00 0.00 0.00 0.00
-1.6: 0.35 0.21 0.00 0.00 0.00 0.00
-1.4: 0.33 0.22 0.00 0.00 0.00 0.00
-1.2: 0.65 0.43 0.00 0.00 0.00 0.00
-1.0: 0.73 0.49 0.00 0.00 0.00 0.00
-0.8: 1.02 0.70 0.00 0.00 0.00 0.00
-0.6: 1.02 0.71 0.00 0.00 0.00 0.00
-0.4: 0.27 0.19 0.00 0.00 0.00 0.00
-0.2: 0.60 0.43 0.00 0.00 0.00 0.00
0.0: 0.53 0.39 0.00 0.00 0.00 0.00
0.2: 0.02 0.02 0.00 0.00 0.00 0.00
2.4: 0.02 0.00 0.01 0.00 0.00 0.00
2.6: 0.28 0.05 0.18 0.00 0.00 0.00
2.8: 0.34 0.06 0.20 0.00 0.00 0.00
3.0: 0.07 0.01 0.01 0.00 0.00 0.00
3.2: 0.08 0.01 0.01 0.00 0.00 0.00
3.4: 0.09 0.01 0.01 0.00 0.00 0.00
3.6: 0.17 0.02 0.02 0.00 0.00 0.00
3.8: 0.17 0.02 0.03 0.00 0.00 0.00
4.0: 0.34 0.07 0.14 0.00 0.00 0.00
4.2: 0.52 0.11 0.22 0.00 0.00 0.00
4.4: 0.16 0.03 0.04 0.00 0.00 0.00
4.6: 0.16 0.02 0.02 0.00 0.00 0.00
4.8: 0.12 0.02 0.01 0.00 0.00 0.00
5.0: 0.11 0.02 0.00 0.00 0.00 0.02
5.2: 0.33 0.05 0.01 0.01 0.00 0.10
5.4: 0.49 0.10 0.00 0.02 0.00 0.18
5.6: 0.45 0.10 0.00 0.02 0.00 0.19
5.8: 0.03 0.01 0.00 0.00 0.00 0.01

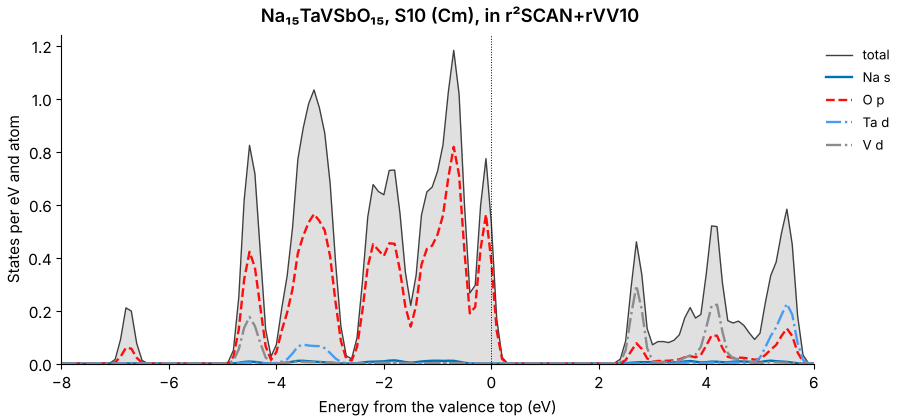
Density of states of S10, smeared by 0.1 eV. The gap on the k-mesh is 2.44 eV. The valence top has most weight on O p, and the conduction bottom on Na s. No bands along a path were calculated for this cell of 33 atoms.

S146, an ordered state, has 33 atoms in the cell that was calculated.
Relaxed:
P1; a 5.747, b 8.842, c 9.628, α 73.8, β 86.4, γ 72.0
Na 0.396 0.940 0.394
Na 0.283 0.143 0.606
Na 0.823 0.071 0.481
Na 0.704 0.253 0.679
Na 0.863 0.683 0.570
Na 0.582 0.758 0.121
Na 0.617 0.110 0.017
Na 0.591 0.355 0.216
Na 0.297 0.777 0.686
Na 0.024 0.816 0.228
Na 0.279 0.414 0.803
Na 0.728 0.521 0.862
Na 0.178 0.991 0.909
Na 0.090 0.450 0.327
Na 0.202 0.642 0.002
Ta 0.470 0.570 0.437
V 0.118 0.209 0.137
Sb 0.737 0.887 0.801
O 0.975 0.012 0.702
O 0.295 0.011 0.148
O 0.503 0.763 0.895
O 0.478 0.109 0.811
O 0.593 0.918 0.599
O 0.196 0.749 0.456
O 0.991 0.668 0.796
O 0.471 0.341 0.468
O 0.872 0.868 0.999
O 0.739 0.648 0.360
O 0.025 0.215 0.310
O 0.351 0.599 0.237
O 0.864 0.266 0.028
O 0.574 0.520 0.643
O 0.293 0.338 0.072
Na has 4 to 6 O at 2.17–2.65 Å; Ta has 5 O at 1.89–2.00 Å; V has 4 O at 1.71–1.73 Å; Sb has 6 O at 2.01–2.09 Å.
By those neighbours, the Na polyhedra share corners and edges with one another and form a three-dimensional network; no two Ta share an anion; no two V share an anion; no two Sb share an anion. All the bonds between cations and anions together form a three-dimensional network.
Volume 13.54 Å³/atom. Energy +18.9 meV/atom above DFT's lowest, where the learned potential had +18.1 above its own lowest of these.
On the final k-mesh, 4×3×3, the largest force is 0.023 eV/Å.
The gap is 2.19 eV, and the smallest direct one 2.21 eV.
The valence top lies at k = (0.500, 0.333, 0.000) in the calculated cell's axes, and is 98% O p. Its inverse masses along x, y and z are 0.18, 0.01 and 0.04 per electron mass.
The conduction bottom lies at k = (0.000, 0.000, 0.000) in the calculated cell's axes, and is 34% Na s, 23% O s, 15% V d, 12% O p and 8% Sb s. Its inverse masses along x, y and z are 1.74, 1.62 and 1.62 per electron mass.
The relaxation and the bands in r²SCAN+rVV10 took 23.93 CPU core-hours.
In our DFT code, on that code's own k-mesh, r²SCAN without rVV10 gives a gap of 2.30 eV and the hybrid with 35.4% exact exchange 5.21 eV. That share is 1/ε∞, with ε∞ = 2.82 from r²SCAN's linear response for F1-1, since this one's own ε∞ wasn't calculated. Adding the shift gives 5.10 eV.

S19, an ordered state, has 33 atoms in the cell that was calculated.
Relaxed:
P1; a 5.756, b 7.163, c 11.376, α 75.2, β 78.1, γ 84.3
Na 0.011 0.014 0.966
Na 0.776 0.492 0.876
Na 0.574 0.934 0.836
Na 0.521 0.137 0.067
Na 0.381 0.350 0.798
Na 0.386 0.342 0.324
Na 0.160 0.806 0.235
Na 0.003 0.197 0.196
Na 0.797 0.453 0.405
Na 0.677 0.708 0.118
Na 0.704 0.731 0.613
Na 0.492 0.113 0.561
Na 0.200 0.609 0.489
Na 0.142 0.793 0.697
Na 0.044 0.025 0.451
Ta 0.979 0.226 0.690
V 0.232 0.625 0.957
Sb 0.603 0.907 0.339
O 0.820 0.023 0.656
O 0.499 0.653 0.314
O 0.121 0.297 0.515
O 0.236 0.097 0.759
O 0.734 0.200 0.851
O 0.231 0.382 0.023
O 0.951 0.710 0.935
O 0.425 0.651 0.817
O 0.336 0.766 0.034
O 0.712 0.160 0.363
O 0.876 0.757 0.410
O 0.334 0.063 0.265
O 0.811 0.961 0.163
O 0.398 0.852 0.510
O 0.991 0.497 0.693
Na has 4 to 6 O at 2.19–2.64 Å; Ta has 5 O at 1.87–2.05 Å; V has 4 O at 1.71–1.72 Å; Sb has 6 O at 2.00–2.08 Å.
By those neighbours, the Na polyhedra share corners and edges with one another and form a three-dimensional network; no two Ta share an anion; no two V share an anion; no two Sb share an anion. All the bonds between cations and anions together form a three-dimensional network.
Volume 13.43 Å³/atom. Energy +7.5 meV/atom above DFT's lowest, where the learned potential had +7.7 above its own lowest of these.
On the final k-mesh, 4×4×2, the largest force is 0.025 eV/Å.
The gap is 2.12 eV, and the smallest direct one 2.21 eV.
The valence top lies at k = (0.500, 0.500, 0.500) in the calculated cell's axes, and is 99% O p. Its inverse masses along x, y and z are 0.17, 0.23 and 0.01 per electron mass.
The conduction bottom lies at k = (0.000, 0.000, 0.000) in the calculated cell's axes, and is 40% V d, 20% Na s, 18% O p, 14% O s and 3% Sb s. Its inverse masses along x, y and z are 1.26, 1.33 and 1.09 per electron mass.
The relaxation and the bands in r²SCAN+rVV10 took 1672 s on 60 CPU cores (Intel(R) Xeon(R) Processor).
In our DFT code, on that code's own k-mesh, r²SCAN without rVV10 gives a gap of 2.22 eV and the hybrid with 35.4% exact exchange 5.15 eV. That share is 1/ε∞, with ε∞ = 2.82 from r²SCAN's linear response for F1-1, since this one's own ε∞ wasn't calculated. Adding the shift gives 5.04 eV.

S23, an ordered state, has 33 atoms in the cell that was calculated.
Relaxed:
P1; a 5.768, b 7.183, c 11.283, α 75.2, β 78.6, γ 84.6
Na 0.978 0.004 0.970
Na 0.765 0.487 0.887
Na 0.546 0.944 0.837
Na 0.496 0.129 0.076
Na 0.364 0.364 0.790
Na 0.371 0.341 0.317
Na 0.140 0.802 0.243
Na 0.989 0.194 0.206
Na 0.780 0.450 0.409
Na 0.653 0.704 0.126
Na 0.699 0.728 0.622
Na 0.474 0.112 0.565
Na 0.185 0.606 0.496
Na 0.136 0.788 0.712
Na 0.028 0.019 0.459
Ta 0.963 0.224 0.695
V 0.238 0.635 0.981
Sb 0.586 0.901 0.348
O 0.711 0.205 0.853
O 0.482 0.648 0.322
O 0.095 0.297 0.520
O 0.218 0.095 0.765
O 0.323 0.819 0.033
O 0.277 0.418 0.081
O 0.949 0.680 0.961
O 0.809 0.014 0.664
O 0.417 0.641 0.839
O 0.693 0.155 0.370
O 0.860 0.752 0.418
O 0.314 0.049 0.277
O 0.792 0.959 0.170
O 0.386 0.844 0.522
O 0.994 0.491 0.704
Na has 4 to 6 O at 2.18–2.74 Å (uncounted ones from 2.71); Ta has 5 O at 1.86–2.04 Å; V has 4 O at 1.70–1.73 Å; Sb has 6 O at 2.00–2.09 Å.
By those neighbours, the Na polyhedra share corners and edges with one another and form a three-dimensional network; no two Ta share an anion; no two V share an anion; no two Sb share an anion. All the bonds between cations and anions together form a three-dimensional network.
Volume 13.41 Å³/atom. Energy +7.8 meV/atom above DFT's lowest, where the learned potential had +8.0 above its own lowest of these.
On the final k-mesh, 4×4×2, the largest force is 0.037 eV/Å.
The gap is 2.07 eV, and the smallest direct one 2.19 eV.
The valence top lies at k = (0.500, 0.500, 0.000) in the calculated cell's axes, and is 99% O p. Its inverse masses along x, y and z are 0.15, 0.22 and 0.00 per electron mass.
The conduction bottom lies at k = (0.000, 0.000, 0.000) in the calculated cell's axes, and is 34% Na s, 23% O s, 16% V d, 13% O p and 5% Sb s. Its inverse masses along x, y and z are 1.56, 1.60 and 1.54 per electron mass.
The relaxation and the bands in r²SCAN+rVV10 took 1140 s on 60 CPU cores (Intel(R) Xeon(R) Processor).
In our DFT code, on that code's own k-mesh, r²SCAN without rVV10 gives a gap of 2.20 eV and the hybrid with 35.4% exact exchange 5.07 eV. That share is 1/ε∞, with ε∞ = 2.82 from r²SCAN's linear response for F1-1, since this one's own ε∞ wasn't calculated. Adding the shift gives 4.94 eV.

S232, an ordered state, has 33 atoms in the cell that was calculated.
Relaxed:
P1; a 5.867, b 6.965, c 11.425, α 74.7, β 76.6, γ 89.0
Na 0.468 0.316 0.496
Na 0.809 0.635 0.062
Na 0.254 0.029 0.209
Na 0.465 0.898 0.973
Na 0.104 0.664 0.227
Na 0.743 0.544 0.700
Na 0.185 0.177 0.823
Na 0.175 0.757 0.834
Na 0.241 0.553 0.622
Na 0.811 0.065 0.067
Na 0.437 0.428 0.229
Na 0.004 0.856 0.459
Na 0.924 0.420 0.473
Na 0.765 0.168 0.329
Na 0.444 0.912 0.575
Ta 0.825 0.027 0.704
V 0.355 0.399 0.976
Sb 0.577 0.742 0.337
O 0.412 0.992 0.371
O 0.271 0.575 0.401
O 0.627 0.644 0.513
O 0.880 0.904 0.268
O 0.510 0.799 0.166
O 0.201 0.575 0.039
O 0.203 0.174 0.021
O 0.606 0.367 0.030
O 0.384 0.477 0.817
O 0.015 0.811 0.667
O 0.986 0.281 0.674
O 0.491 0.982 0.764
O 0.866 0.944 0.880
O 0.776 0.106 0.533
O 0.745 0.496 0.299
Na has 4 to 6 O at 2.18–2.61 Å; Ta has 5 O at 1.92–2.01 Å; V has 4 O at 1.71–1.72 Å; Sb has 6 O at 2.01–2.06 Å.
By those neighbours, the Na polyhedra share corners, edges and faces with one another and form a three-dimensional network; no two Ta share an anion; no two V share an anion; no two Sb share an anion. All the bonds between cations and anions together form a three-dimensional network.
Volume 13.26 Å³/atom. Energy +25.4 meV/atom above DFT's lowest, where the learned potential had +25.9 above its own lowest of these.
On the final k-mesh, 4×4×2, the largest force is 0.015 eV/Å.
The gap is 2.86 eV, and the smallest direct one 2.89 eV.
The valence top lies at k = (0.500, 0.500, 0.000) in the calculated cell's axes, and is 99% O p. Its inverse masses along x, y and z are 0.21, 0.04 and 0.16 per electron mass.
The conduction bottom lies at k = (0.000, 0.000, 0.000) in the calculated cell's axes, and is 63% V d, 20% O p, 8% Na s and 5% O s. Its inverse masses along x, y and z are 0.47, 0.81 and 0.58 per electron mass.
The relaxation and the bands in r²SCAN+rVV10 took 26.85 CPU core-hours.
In our DFT code, on that code's own k-mesh, r²SCAN without rVV10 gives a gap of 2.89 eV and the hybrid with 35.4% exact exchange 5.97 eV. That share is 1/ε∞, with ε∞ = 2.82 from r²SCAN's linear response for F1-1, since this one's own ε∞ wasn't calculated. Adding the shift gives 5.94 eV.

S261, an ordered state of polymorph S4, has 33 atoms in the cell that was calculated.
Relaxed:
P1; a 6.349, b 8.835, c 8.933, α 66.1, β 79.2, γ 85.0
Na 0.016 0.613 0.296
Na 0.346 0.560 0.012
Na 0.119 0.207 0.694
Na 0.404 0.895 0.664
Na 0.664 0.550 0.717
Na 0.271 0.239 0.961
Na 0.611 0.210 0.666
Na 0.238 0.895 0.311
Na 0.535 0.589 0.353
Na 0.450 0.237 0.319
Na 0.906 0.884 0.672
Na 0.731 0.876 0.366
Na 0.829 0.499 0.005
Na 0.793 0.184 0.995
Na 0.074 0.863 0.974
Ta 0.180 0.586 0.653
V 0.937 0.180 0.356
Sb 0.578 0.868 0.980
O 0.702 0.082 0.476
O 0.004 0.111 0.200
O 0.134 0.114 0.479
O 0.518 0.328 0.051
O 0.376 0.417 0.611
O 0.332 0.738 0.147
O 0.810 0.028 0.843
O 0.630 0.730 0.857
O 0.366 0.029 0.864
O 0.753 0.790 0.157
O 0.982 0.698 0.507
O 0.421 0.739 0.518
O 0.145 0.679 0.815
O 0.991 0.401 0.801
O 0.894 0.390 0.285
Na has 3 to 6 O at 2.16–2.75 Å (uncounted ones from 2.70); Ta has 5 O at 1.90–2.00 Å; V has 4 O at 1.71–1.73 Å; Sb has 5 O at 1.91–2.01 Å.
By those neighbours, the Na polyhedra share corners and edges with one another and form a three-dimensional network; no two Ta share an anion; no two V share an anion; no two Sb share an anion. All the bonds between cations and anions together form a three-dimensional network.
Volume 13.64 Å³/atom. Energy +31.6 meV/atom above DFT's lowest, where the learned potential had +28.7 above its own lowest of these.
On the final k-mesh, 4×3×3, the largest force is 0.012 eV/Å.
The gap is 2.03 eV, and direct.
The valence top lies at k = (0.000, 0.000, 0.000) in the calculated cell's axes, and is 95% O p. Its inverse masses along x, y and z are 0.21, 0.00 and 0.03 per electron mass.
The conduction bottom lies at k = (0.000, 0.000, 0.000) in the calculated cell's axes, and is 28% O p, 26% Na s, 20% O s, 13% Sb s and 4% V d. Its inverse masses along x, y and z are 1.75, 1.56 and 1.42 per electron mass.
The relaxation and the bands in r²SCAN+rVV10 took 29.4 CPU core-hours.
In our DFT code, on that code's own k-mesh, r²SCAN without rVV10 gives a gap of 2.08 eV and the hybrid with 35.4% exact exchange 4.84 eV. That share is 1/ε∞, with ε∞ = 2.82 from r²SCAN's linear response for F1-1, since this one's own ε∞ wasn't calculated. Adding the shift gives 4.79 eV.

S28, an ordered state of polymorph S4, has 33 atoms in the cell that was calculated.
Relaxed:
P1; a 5.792, b 7.047, c 11.393, α 78.0, β 78.4, γ 88.3
Na 0.993 0.062 0.937
Na 0.854 0.503 0.880
Na 0.534 0.975 0.803
Na 0.506 0.173 0.037
Na 0.391 0.374 0.773
Na 0.423 0.401 0.320
Na 0.044 0.801 0.202
Na 0.002 0.226 0.180
Na 0.857 0.437 0.403
Na 0.646 0.724 0.100
Na 0.762 0.716 0.605
Na 0.494 0.147 0.555
Na 0.363 0.564 0.526
Na 0.145 0.841 0.683
Na 0.048 0.052 0.442
Ta 0.555 0.952 0.311
V 0.244 0.570 0.009
Sb 0.942 0.270 0.667
O 0.825 0.016 0.636
O 0.677 0.414 0.598
O 0.154 0.322 0.496
O 0.202 0.119 0.740
O 0.724 0.225 0.839
O 0.184 0.350 0.979
O 0.017 0.722 0.985
O 0.507 0.668 0.923
O 0.261 0.534 0.161
O 0.712 0.166 0.346
O 0.657 0.685 0.312
O 0.281 0.023 0.245
O 0.762 0.012 0.140
O 0.395 0.883 0.481
O 0.061 0.525 0.693
Na has 3 to 6 O at 2.20–2.68 Å (uncounted ones from 2.67); Ta has 5 O at 1.90–2.04 Å; V has 4 O at 1.70–1.72 Å; Sb has 6 O at 2.02–2.07 Å.
By those neighbours, the Na polyhedra share corners, edges and faces with one another and form a three-dimensional network; no two Ta share an anion; no two V share an anion; no two Sb share an anion. All the bonds between cations and anions together form a three-dimensional network.
Volume 13.50 Å³/atom. Energy +9.6 meV/atom above DFT's lowest, where the learned potential had +8.5 above its own lowest of these.
On the final k-mesh, 4×4×2, the largest force is 0.020 eV/Å.
The gap is 2.34 eV, and the smallest direct one 2.44 eV.
The valence top lies at k = (0.500, 0.500, 0.000) in the calculated cell's axes, and is 99% O p. Its inverse masses along x, y and z are 0.15, 0.15 and 0.00 per electron mass.
The conduction bottom lies at k = (0.000, 0.000, 0.000) in the calculated cell's axes, and is 40% Na s, 28% O s, 8% O p, 8% V d and 7% Sb s. Its inverse masses along x, y and z are 1.83, 1.64 and 1.79 per electron mass.
The relaxation and the bands in r²SCAN+rVV10 took 14.35 CPU core-hours.
In our DFT code, on that code's own k-mesh, r²SCAN without rVV10 gives a gap of 2.43 eV and the hybrid with 35.4% exact exchange 5.38 eV. That share is 1/ε∞, with ε∞ = 2.82 from r²SCAN's linear response for F1-1, since this one's own ε∞ wasn't calculated. Adding the shift gives 5.29 eV.

S29, an ordered state of polymorph S4, has 33 atoms in the cell that was calculated.
Its relaxation, from the learned potential's structure, with the volume in Å³/atom, the pressure in GPa, the largest force in eV/Å and the energy in meV/atom above the last step's:
13.523 -0.24 0.289 +4.60
13.254 +0.90 0.298 +4.06
13.303 +0.12 0.048 +3.38
13.317 -0.10 0.108 +3.48
13.306 -0.01 0.052 +3.28
13.292 -0.06 0.138 +3.12
13.277 -0.17 0.310 +2.89
13.261 -0.30 0.569 +2.80
13.253 -0.29 0.456 +2.65
13.214 +0.04 0.424 +2.55
13.206 -0.14 0.450 +2.28
13.163 +0.10 0.641 +2.02
13.199 +0.07 0.359 +1.22
13.266 -0.08 0.143 +0.38
13.310 -0.28 0.272 +0.35
13.272 +0.05 0.215 +0.19
13.274 -0.10 0.110 +0.07
13.254 +0.03 0.057 +0.02
13.254 +0.04 0.024 0.00
Relaxed:
Cm; a 14.348, b 9.771, c 6.411, α 90.0, β 103.3, γ 90.0
Na 2a 0.142 0.000 0.786
Na 4b 0.329 0.166 0.168
Na 4b 0.502 0.682 0.447
Na 4b 0.664 0.177 0.295
Na 4b 0.658 0.811 0.797
Na 4b 0.508 0.669 0.970
Na 2a 0.831 0.000 0.095
Na 2a 0.471 0.000 0.450
Na 4b 0.328 0.830 0.618
Ta 2a 0.518 0.000 0.971
V 2a 0.849 0.000 0.558
Sb 2a 0.164 0.000 0.300
O 2a 0.651 0.000 0.048
O 4b 0.492 0.859 0.744
O 4b 0.484 0.860 0.164
O 2a 0.307 0.000 0.386
O 4b 0.833 0.142 0.395
O 2a 0.770 0.000 0.723
O 2a 0.964 0.000 0.704
O 4b 0.170 0.854 0.073
O 2a 0.019 0.000 0.222
O 4b 0.164 0.150 0.528
Na has 4 to 6 O at 2.21–2.63 Å; Ta has 5 O at 1.86–1.98 Å; V has 4 O at 1.70–1.72 Å; Sb has 6 O at 2.01–2.07 Å.
By those neighbours, the Na polyhedra share corners and edges with one another and form a three-dimensional network; no two Ta share an anion; no two V share an anion; no two Sb share an anion. All the bonds between cations and anions together form a three-dimensional network.

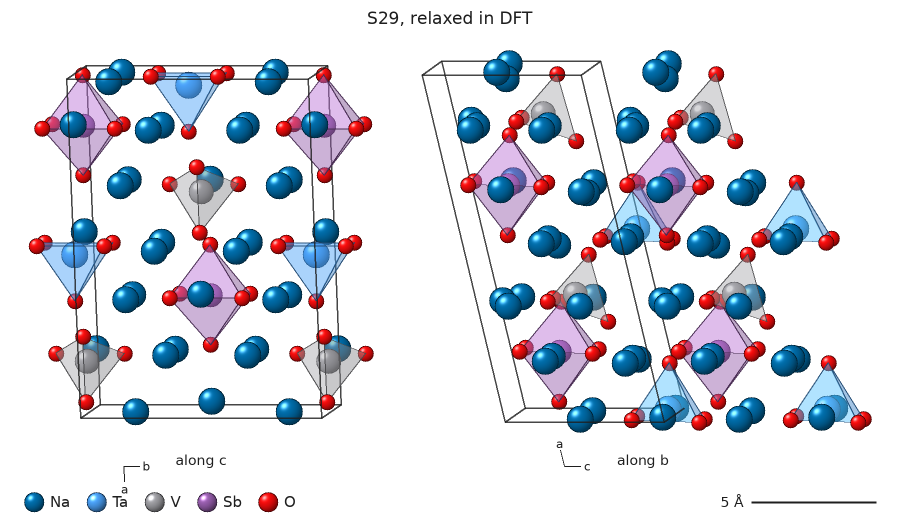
S29, relaxed in DFT, seen along c (left) and along b (right), with its conventional cell outlined. Polyhedra are drawn round Ta, V and Sb, and the bonds of Na are left out.

Volume 13.25 Å³/atom. Energy +4.8 meV/atom above DFT's lowest, where the learned potential had +8.6 above its own lowest of these.
On the final k-mesh, 4×3×3, the largest force is 0.020 eV/Å.
The gap is 2.19 eV, and direct.
The valence top lies at k = (0.000, 0.000, 0.000) in the calculated cell's axes, and is 99% O p. Its inverse masses along x, y and z are 0.48, 0.03 and 0.07 per electron mass.
The conduction bottom lies at k = (0.000, 0.000, 0.000) in the calculated cell's axes, and is 32% Na s, 20% O s, 17% V d, 13% O p and 7% Sb s. Its inverse masses along x, y and z are 1.75, 1.73 and 1.70 per electron mass.
The relaxation and the bands in r²SCAN+rVV10 took 3428 s on 60 CPU cores (Intel(R) Xeon(R) Processor).
In our DFT code, on that code's own k-mesh, r²SCAN without rVV10 gives a gap of 2.29 eV and the hybrid with 35.4% exact exchange 5.19 eV. That share is 1/ε∞, with ε∞ = 2.82 from r²SCAN's linear response for F1-1, since this one's own ε∞ wasn't calculated. Adding the shift gives 5.09 eV.
The density of states per eV and atom, smeared by 0.1 eV, against the energy in eV from the valence top. An orbital's share counts only what lies in the atoms' spheres. Energies with no states are left out. Columns: total, O p, V d, Sb s, Sb p, Ta d.
-7.0: 0.04 0.01 0.00 0.01 0.00 0.00
-6.8: 0.23 0.06 0.00 0.08 0.00 0.00
-6.6: 0.04 0.01 0.00 0.01 0.00 0.00
-4.8: 0.08 0.04 0.02 0.00 0.00 0.00
-4.6: 0.74 0.38 0.16 0.00 0.00 0.00
-4.4: 0.64 0.33 0.13 0.00 0.00 0.00
-4.2: 0.06 0.03 0.01 0.00 0.00 0.00
-4.0: 0.11 0.07 0.00 0.00 0.00 0.00
-3.8: 0.38 0.22 0.00 0.00 0.01 0.03
-3.6: 0.84 0.45 0.01 0.00 0.03 0.08
-3.4: 1.01 0.55 0.01 0.00 0.05 0.07
-3.2: 0.94 0.52 0.00 0.00 0.05 0.06
-3.0: 0.61 0.37 0.01 0.00 0.01 0.03
-2.8: 0.06 0.04 0.00 0.00 0.00 0.00
-2.6: 0.01 0.01 0.00 0.00 0.00 0.00
-2.4: 0.38 0.24 0.00 0.00 0.00 0.00
-2.2: 0.77 0.52 0.00 0.00 0.00 0.00
-2.0: 0.56 0.36 0.00 0.00 0.00 0.00
-1.8: 0.58 0.35 0.00 0.00 0.00 0.00
-1.6: 0.38 0.24 0.00 0.00 0.00 0.00
-1.4: 0.48 0.32 0.00 0.00 0.00 0.00
-1.2: 0.69 0.46 0.00 0.00 0.00 0.00
-1.0: 0.68 0.46 0.00 0.00 0.00 0.00
-0.8: 0.92 0.63 0.00 0.00 0.00 0.00
-0.6: 1.06 0.74 0.00 0.00 0.00 0.00
-0.4: 0.33 0.24 0.00 0.00 0.00 0.00
-0.2: 0.59 0.43 0.00 0.00 0.00 0.00
0.0: 0.43 0.31 0.00 0.00 0.00 0.00
0.2: 0.02 0.01 0.00 0.00 0.00 0.00
2.2: 0.01 0.00 0.00 0.00 0.00 0.00
2.4: 0.04 0.00 0.01 0.00 0.00 0.00
2.6: 0.33 0.05 0.20 0.00 0.00 0.00
2.8: 0.30 0.05 0.17 0.00 0.00 0.00
3.0: 0.09 0.01 0.01 0.00 0.00 0.00
3.2: 0.09 0.01 0.00 0.00 0.00 0.00
3.4: 0.07 0.01 0.00 0.00 0.00 0.00
3.6: 0.11 0.01 0.01 0.00 0.00 0.00
3.8: 0.12 0.02 0.03 0.00 0.00 0.00
4.0: 0.41 0.08 0.18 0.00 0.00 0.00
4.2: 0.50 0.10 0.21 0.00 0.00 0.00
4.4: 0.16 0.03 0.03 0.00 0.00 0.00
4.6: 0.18 0.03 0.01 0.01 0.00 0.01
4.8: 0.23 0.03 0.01 0.01 0.00 0.04
5.0: 0.20 0.03 0.01 0.01 0.00 0.03
5.2: 0.23 0.05 0.00 0.01 0.00 0.06
5.4: 0.55 0.11 0.00 0.01 0.00 0.25
5.6: 0.30 0.07 0.00 0.01 0.00 0.13
5.8: 0.02 0.01 0.00 0.00 0.00 0.01
6.0: 0.01 0.00 0.00 0.00 0.00 0.00
6.2: 0.02 0.00 0.00 0.00 0.00 0.00
6.4: 0.08 0.01 0.00 0.00 0.00 0.00
6.6: 0.16 0.02 0.00 0.00 0.00 0.01
6.8: 0.23 0.03 0.00 0.00 0.00 0.02
7.0: 0.27 0.03 0.00 0.00 0.00 0.02
7.2: 0.17 0.02 0.00 0.00 0.00 0.01
7.4: 0.23 0.03 0.00 0.00 0.00 0.02
7.6: 0.24 0.03 0.00 0.00 0.00 0.01
7.8: 0.21 0.02 0.00 0.00 0.00 0.01
8.0: 0.21 0.02 0.00 0.00 0.00 0.00
8.2: 0.28 0.03 0.00 0.00 0.01 0.00
8.4: 0.29 0.03 0.00 0.00 0.01 0.01
8.6: 0.26 0.03 0.00 0.00 0.01 0.01
8.8: 0.34 0.04 0.00 0.00 0.01 0.01
9.0: 0.34 0.04 0.00 0.00 0.01 0.01
9.2: 0.29 0.04 0.00 0.00 0.01 0.01
9.4: 0.34 0.04 0.00 0.00 0.01 0.01
9.6: 0.27 0.04 0.00 0.00 0.01 0.01
9.8: 0.39 0.05 0.00 0.00 0.02 0.01
10.0: 0.32 0.05 0.00 0.00 0.02 0.01
10.2: 0.32 0.05 0.00 0.00 0.02 0.01
10.4: 0.37 0.05 0.00 0.00 0.02 0.02
10.6: 0.40 0.05 0.00 0.00 0.02 0.02
10.8: 0.40 0.06 0.00 0.00 0.01 0.02
11.0: 0.51 0.07 0.00 0.00 0.01 0.03
11.2: 0.43 0.06 0.00 0.00 0.01 0.03
11.4: 0.48 0.06 0.00 0.00 0.01 0.02
11.6: 0.41 0.05 0.00 0.00 0.01 0.02
11.8: 0.31 0.04 0.00 0.00 0.01 0.01
12.0: 0.34 0.04 0.00 0.00 0.01 0.01
12.2: 0.30 0.03 0.00 0.00 0.01 0.01
12.4: 0.26 0.03 0.00 0.00 0.01 0.00

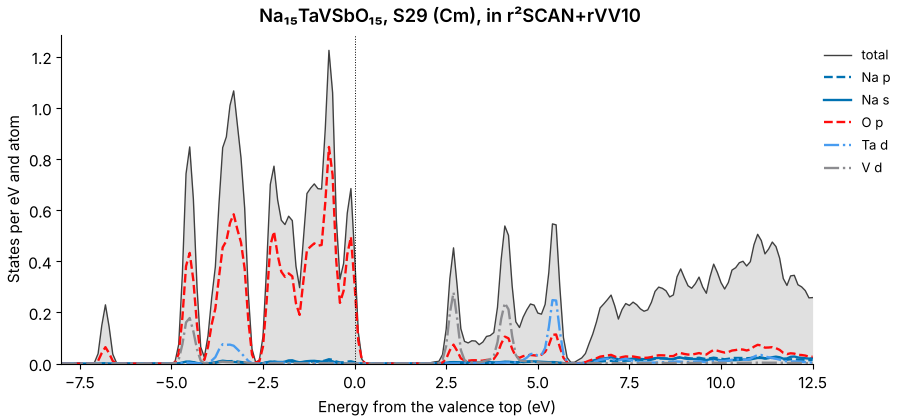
Density of states of S29, smeared by 0.1 eV. The gap on the k-mesh is 2.19 eV. The valence top has most weight on O p, and the conduction bottom on Na s. No bands along a path were calculated for this cell of 33 atoms.

S4, an ordered state, has 33 atoms in the cell that was calculated.
Its relaxation, from the learned potential's structure, with the volume in Å³/atom, the pressure in GPa, the largest force in eV/Å and the energy in meV/atom above the last step's:
13.675 -0.20 0.286 +1.15
13.403 +0.91 0.292 +0.64
13.461 +0.10 0.059 +0.06
13.480 -0.05 0.050 +0.09
13.466 +0.08 0.022 0.00
Relaxed:
P1; a 6.425, b 8.728, c 8.848, α 110.3, β 99.1, γ 100.5
Na 0.230 0.601 0.045
Na 0.109 0.651 0.368
Na 0.582 0.639 0.341
Na 0.914 0.304 0.018
Na 0.386 0.275 0.981
Na 0.249 0.003 0.636
Na 0.070 0.997 0.984
Na 0.616 0.015 0.025
Na 0.427 0.646 0.646
Na 0.875 0.620 0.616
Na 0.751 0.287 0.353
Na 0.557 0.309 0.654
Na 0.103 0.311 0.656
Na 0.436 0.986 0.329
Na 0.917 0.978 0.329
Ta 0.750 0.004 0.645
V 0.673 0.660 0.985
Sb 0.250 0.303 0.330
O 0.246 0.156 0.463
O 0.393 0.146 0.171
O 0.546 0.448 0.474
O 0.952 0.160 0.189
O 0.255 0.449 0.194
O 0.604 0.118 0.817
O 0.762 0.763 0.864
O 0.880 0.596 0.074
O 0.449 0.496 0.866
O 0.578 0.793 0.136
O 0.102 0.462 0.491
O 0.895 0.832 0.525
O 0.036 0.129 0.804
O 0.465 0.841 0.522
O 0.755 0.137 0.522
Na has 4 or 5 O at 2.19–2.62 Å (uncounted ones from 2.69); Ta has 5 O at 1.85–1.99 Å; V has 4 O at 1.72 Å; Sb has 6 O at 2.02–2.10 Å.
By those neighbours, the Na polyhedra share corners and edges with one another and form a three-dimensional network; no two Ta share an anion; no two V share an anion; no two Sb share an anion. All the bonds between cations and anions together form a three-dimensional network.

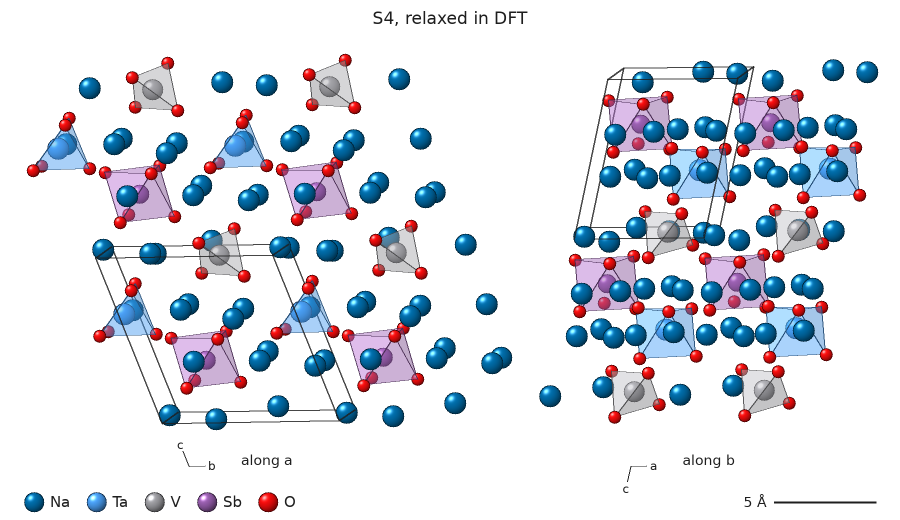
S4, relaxed in DFT, seen along a (left) and along b (right), with its conventional cell outlined. Polyhedra are drawn round Ta, V and Sb, and the bonds of Na are left out.

Volume 13.47 Å³/atom. Energy +4.3 meV/atom above DFT's lowest, where the learned potential had +3.7 above its own lowest of these.
On the final k-mesh, 4×3×3, the largest force is 0.027 eV/Å.
The gap is 2.00 eV, and direct to within 0.005 eV.
The valence top lies at k = (0.000, 0.333, 0.333) in the calculated cell's axes, and is 98% O p. Its inverse masses along x, y and z are 0.30, 0.01 and 0.00 per electron mass.
The conduction bottom lies at k = (0.000, 0.000, 0.000) in the calculated cell's axes, and is 49% V d, 19% Na s, 12% O s, 12% O p and 3% Na p. Its inverse masses along x, y and z are 1.50, 0.97 and 1.02 per electron mass.
The relaxation and the bands in r²SCAN+rVV10 took 1382 s on 60 CPU cores (Intel(R) Xeon(R) Processor).
In our DFT code, on that code's own k-mesh, r²SCAN without rVV10 gives a gap of 2.10 eV and the hybrid with 35.4% exact exchange 5.03 eV. That share is 1/ε∞, with ε∞ = 2.82 from r²SCAN's linear response for F1-1, since this one's own ε∞ wasn't calculated. Adding the shift gives 4.92 eV.
The density of states per eV and atom, smeared by 0.1 eV, against the energy in eV from the valence top. An orbital's share counts only what lies in the atoms' spheres. Energies with no states are left out. Columns: total, O p, V d, Sb s, Sb p, Ta d.
-7.0: 0.02 0.00 0.00 0.01 0.00 0.00
-6.8: 0.21 0.06 0.00 0.07 0.00 0.00
-6.6: 0.07 0.02 0.00 0.02 0.00 0.00
-5.0: 0.02 0.01 0.01 0.00 0.00 0.00
-4.8: 0.55 0.28 0.12 0.00 0.00 0.00
-4.6: 0.76 0.38 0.16 0.00 0.00 0.00
-4.4: 0.18 0.09 0.03 0.00 0.00 0.00
-4.2: 0.03 0.02 0.00 0.00 0.00 0.00
-4.0: 0.23 0.15 0.00 0.00 0.00 0.00
-3.8: 0.15 0.09 0.00 0.00 0.00 0.01
-3.6: 0.85 0.47 0.00 0.00 0.03 0.06
-3.4: 1.21 0.67 0.01 0.00 0.06 0.08
-3.2: 1.06 0.60 0.00 0.00 0.05 0.07
-3.0: 0.40 0.22 0.00 0.00 0.01 0.03
-2.8: 0.02 0.01 0.00 0.00 0.00 0.00
-2.6: 0.09 0.06 0.00 0.00 0.00 0.00
-2.4: 0.66 0.47 0.00 0.00 0.00 0.00
-2.2: 0.20 0.14 0.00 0.00 0.00 0.00
-2.0: 0.48 0.29 0.00 0.00 0.00 0.00
-1.8: 0.76 0.46 0.00 0.00 0.00 0.01
-1.6: 0.46 0.28 0.00 0.00 0.00 0.00
-1.4: 0.26 0.17 0.00 0.00 0.00 0.00
-1.2: 0.60 0.40 0.00 0.00 0.00 0.00
-1.0: 0.86 0.58 0.00 0.00 0.00 0.00
-0.8: 0.92 0.63 0.00 0.00 0.00 0.00
-0.6: 1.12 0.78 0.00 0.00 0.00 0.00
-0.4: 0.36 0.26 0.00 0.00 0.00 0.00
-0.2: 0.52 0.38 0.00 0.00 0.00 0.00
0.0: 0.55 0.40 0.00 0.00 0.00 0.00
0.2: 0.03 0.02 0.00 0.00 0.00 0.00
2.0: 0.02 0.00 0.01 0.00 0.00 0.00
2.2: 0.10 0.01 0.05 0.00 0.00 0.00
2.4: 0.30 0.05 0.19 0.00 0.00 0.00
2.6: 0.20 0.03 0.13 0.00 0.00 0.00
2.8: 0.11 0.02 0.03 0.00 0.00 0.00
3.0: 0.13 0.02 0.02 0.00 0.00 0.00
3.2: 0.02 0.00 0.00 0.00 0.00 0.00
3.4: 0.01 0.00 0.00 0.00 0.00 0.00
3.6: 0.16 0.03 0.06 0.00 0.00 0.00
3.8: 0.50 0.10 0.23 0.00 0.00 0.00
4.0: 0.28 0.06 0.12 0.00 0.00 0.00
4.2: 0.16 0.02 0.02 0.00 0.00 0.00
4.4: 0.18 0.02 0.01 0.00 0.00 0.01
4.6: 0.17 0.02 0.01 0.00 0.00 0.01
4.8: 0.08 0.01 0.00 0.00 0.00 0.01
5.0: 0.13 0.02 0.00 0.00 0.00 0.02
5.2: 0.27 0.05 0.00 0.01 0.00 0.08
5.4: 0.49 0.09 0.00 0.01 0.00 0.21
5.6: 0.45 0.09 0.00 0.02 0.00 0.15
5.8: 0.33 0.07 0.00 0.02 0.00 0.06
6.0: 0.10 0.02 0.00 0.00 0.00 0.02
6.2: 0.01 0.00 0.00 0.00 0.00 0.00
6.4: 0.08 0.01 0.00 0.00 0.00 0.00
6.6: 0.18 0.02 0.00 0.00 0.00 0.01
6.8: 0.22 0.03 0.00 0.00 0.00 0.01
7.0: 0.20 0.02 0.00 0.00 0.00 0.01
7.2: 0.18 0.02 0.00 0.00 0.00 0.01
7.4: 0.17 0.02 0.00 0.00 0.00 0.00
7.6: 0.20 0.02 0.00 0.00 0.00 0.00
7.8: 0.20 0.02 0.00 0.00 0.00 0.01
8.0: 0.21 0.02 0.00 0.00 0.00 0.01
8.2: 0.31 0.03 0.00 0.00 0.01 0.01
8.4: 0.30 0.03 0.00 0.00 0.01 0.01
8.6: 0.25 0.03 0.00 0.00 0.01 0.00
8.8: 0.27 0.03 0.00 0.00 0.01 0.01
9.0: 0.27 0.03 0.00 0.00 0.01 0.01
9.2: 0.30 0.03 0.00 0.00 0.01 0.01
9.4: 0.29 0.03 0.00 0.00 0.01 0.01
9.6: 0.29 0.03 0.00 0.00 0.01 0.01
9.8: 0.34 0.04 0.00 0.00 0.02 0.01
10.0: 0.36 0.04 0.00 0.00 0.02 0.02
10.2: 0.35 0.05 0.00 0.00 0.02 0.02
10.4: 0.39 0.05 0.00 0.00 0.02 0.02
10.6: 0.41 0.06 0.00 0.00 0.02 0.02
10.8: 0.40 0.05 0.00 0.00 0.02 0.02
11.0: 0.46 0.06 0.00 0.00 0.02 0.02
11.2: 0.45 0.06 0.00 0.00 0.01 0.02
11.4: 0.44 0.06 0.00 0.00 0.01 0.02
11.6: 0.37 0.05 0.00 0.00 0.01 0.01
11.8: 0.38 0.05 0.00 0.00 0.01 0.01
12.0: 0.42 0.05 0.00 0.00 0.01 0.01
12.2: 0.37 0.04 0.00 0.00 0.01 0.01

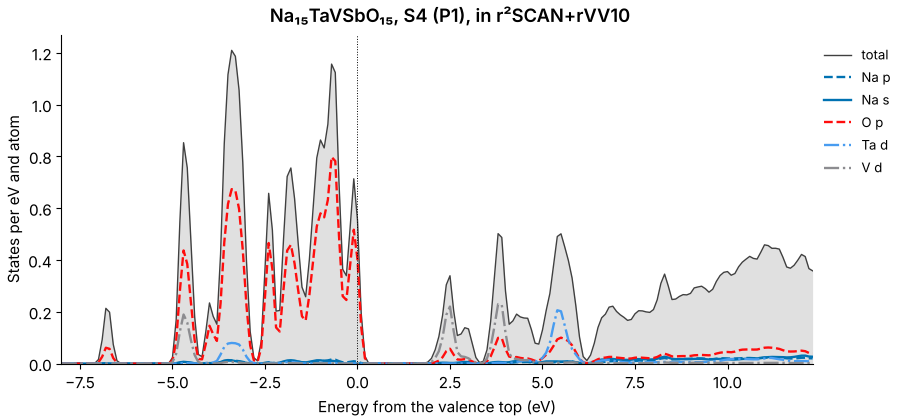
Density of states of S4, smeared by 0.1 eV. The gap on the k-mesh is 2.00 eV. The valence top has most weight on O p, and the conduction bottom on V d. No bands along a path were calculated for this cell of 33 atoms.

S5, an ordered state, has 33 atoms in the cell that was calculated.
Its relaxation, from the learned potential's structure, with the volume in Å³/atom, the pressure in GPa, the largest force in eV/Å and the energy in meV/atom above the last step's:
13.592 -0.22 0.293 +1.09
13.322 +0.98 0.300 +0.68
13.405 +0.08 0.030 0.00
Relaxed:
Cm; a 16.600, b 9.745, c 5.697, α 90.0, β 106.3, γ 90.0
Na 4b 0.866 0.342 0.149
Na 2a 0.006 0.500 0.418
Na 2a 0.709 0.500 0.906
Na 4b 0.023 0.670 0.969
Na 4b 0.018 0.193 0.486
Na 2a 0.376 0.500 0.235
Na 4b 0.864 0.174 0.690
Na 4b 0.696 0.666 0.338
Na 4b 0.185 0.698 0.806
Ta 2a 0.519 0.500 0.942
V 2a 0.171 0.500 0.322
Sb 2a 0.858 0.500 0.653
O 4b 0.103 0.142 0.939
O 2a 0.457 0.500 0.617
O 4b 0.930 0.650 0.565
O 4b 0.958 0.861 0.083
O 4b 0.121 0.642 0.398
O 2a 0.161 0.500 0.014
O 4b 0.782 0.650 0.738
O 2a 0.934 0.500 0.997
O 2a 0.785 0.500 0.307
O 2a 0.275 0.500 0.480
Na has 4 or 5 O at 2.22–2.62 Å; Ta has 5 O at 1.85–1.98 Å; V has 4 O at 1.70–1.73 Å; Sb has 6 O at 2.01–2.08 Å.
By those neighbours, the Na polyhedra share corners and edges with one another and form a three-dimensional network; no two Ta share an anion; no two V share an anion; no two Sb share an anion. All the bonds between cations and anions together form a three-dimensional network.

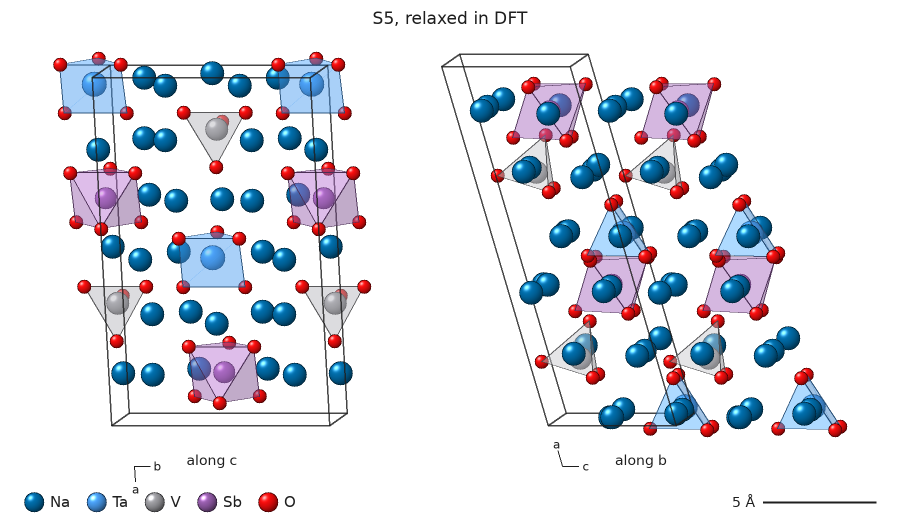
S5, relaxed in DFT, seen along c (left) and along b (right), with its conventional cell outlined. Polyhedra are drawn round Ta, V and Sb, and the bonds of Na are left out.

Volume 13.40 Å³/atom. Energy +4.2 meV/atom above DFT's lowest, where the learned potential had +3.8 above its own lowest of these.
On the final k-mesh, 4×3×3, the largest force is 0.032 eV/Å.
The gap is 2.31 eV, and the smallest direct one 2.37 eV.
The valence top lies at k = (0.500, 0.333, 0.333) in the calculated cell's axes, and is 99% O p. Its inverse masses along x, y and z are 0.04, 0.03 and 0.30 per electron mass.
The conduction bottom lies at k = (0.000, 0.000, 0.000) in the calculated cell's axes, and is 39% Na s, 26% O s, 12% O p, 6% V d and 6% Sb s. Its inverse masses along x, y and z are 1.74, 1.49 and 1.70 per electron mass.
The relaxation and the bands in r²SCAN+rVV10 took 20.62 CPU core-hours.
In our DFT code, on that code's own k-mesh, r²SCAN without rVV10 gives a gap of 2.46 eV and the hybrid with 35.4% exact exchange 5.34 eV. That share is 1/ε∞, with ε∞ = 2.82 from r²SCAN's linear response for F1-1, since this one's own ε∞ wasn't calculated. Adding the shift gives 5.19 eV.
The density of states per eV and atom, smeared by 0.1 eV, against the energy in eV from the valence top. An orbital's share counts only what lies in the atoms' spheres. Energies with no states are left out. Columns: total, O p, V d, Sb s, Sb p, Ta d.
-7.0: 0.02 0.01 0.00 0.01 0.00 0.00
-6.8: 0.23 0.07 0.00 0.08 0.00 0.00
-6.6: 0.06 0.02 0.00 0.02 0.00 0.00
-5.0: 0.01 0.00 0.00 0.00 0.00 0.00
-4.8: 0.27 0.14 0.06 0.00 0.00 0.00
-4.6: 0.74 0.38 0.16 0.00 0.00 0.00
-4.4: 0.46 0.23 0.09 0.00 0.00 0.00
-4.2: 0.06 0.03 0.01 0.00 0.00 0.00
-4.0: 0.27 0.15 0.00 0.00 0.00 0.02
-3.8: 0.56 0.31 0.00 0.00 0.01 0.06
-3.6: 0.61 0.34 0.00 0.00 0.02 0.05
-3.4: 1.13 0.62 0.01 0.00 0.07 0.07
-3.2: 1.02 0.58 0.01 0.00 0.04 0.05
-3.0: 0.32 0.19 0.00 0.00 0.01 0.01
-2.8: 0.03 0.02 0.00 0.00 0.00 0.00
-2.6: 0.05 0.03 0.00 0.00 0.00 0.00
-2.4: 0.50 0.34 0.00 0.00 0.00 0.00
-2.2: 0.69 0.46 0.00 0.00 0.00 0.00
-2.0: 0.62 0.39 0.00 0.00 0.00 0.01
-1.8: 0.54 0.33 0.00 0.00 0.00 0.00
-1.6: 0.33 0.20 0.00 0.00 0.00 0.00
-1.4: 0.52 0.35 0.00 0.00 0.00 0.00
-1.2: 0.69 0.46 0.00 0.00 0.00 0.00
-1.0: 0.61 0.41 0.00 0.00 0.00 0.00
-0.8: 1.07 0.73 0.00 0.00 0.00 0.00
-0.6: 0.87 0.61 0.00 0.00 0.00 0.00
-0.4: 0.38 0.27 0.00 0.00 0.00 0.00
-0.2: 0.48 0.35 0.00 0.00 0.00 0.00
0.0: 0.49 0.36 0.00 0.00 0.00 0.00
0.2: 0.02 0.02 0.00 0.00 0.00 0.00
2.2: 0.01 0.00 0.00 0.00 0.00 0.00
2.4: 0.15 0.02 0.09 0.00 0.00 0.00
2.6: 0.44 0.07 0.27 0.00 0.00 0.00
2.8: 0.10 0.01 0.04 0.00 0.00 0.00
3.0: 0.07 0.01 0.01 0.00 0.00 0.00
3.2: 0.11 0.01 0.01 0.00 0.00 0.00
3.4: 0.12 0.02 0.01 0.00 0.00 0.00
3.6: 0.16 0.02 0.03 0.00 0.00 0.00
3.8: 0.37 0.07 0.14 0.00 0.00 0.00
4.0: 0.45 0.09 0.18 0.00 0.00 0.00
4.2: 0.23 0.04 0.09 0.00 0.00 0.00
4.4: 0.10 0.01 0.02 0.00 0.00 0.00
4.6: 0.10 0.01 0.01 0.00 0.00 0.00
4.8: 0.07 0.01 0.00 0.00 0.00 0.01
5.0: 0.14 0.03 0.00 0.01 0.00 0.04
5.2: 0.41 0.08 0.00 0.01 0.00 0.17
5.4: 0.55 0.11 0.00 0.02 0.00 0.24
5.6: 0.14 0.03 0.00 0.01 0.00 0.04
5.8: 0.15 0.03 0.00 0.01 0.00 0.01
6.0: 0.19 0.03 0.00 0.01 0.00 0.01

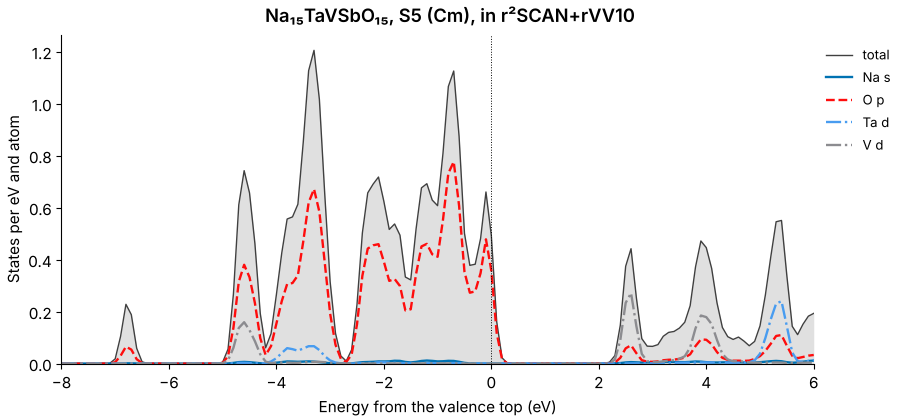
Density of states of S5, smeared by 0.1 eV. The gap on the k-mesh is 2.31 eV. The valence top has most weight on O p, and the conduction bottom on Na s. No bands along a path were calculated for this cell of 33 atoms.

S67, an ordered state, has 33 atoms in the cell that was calculated.
Relaxed:
P1; a 5.725, b 9.649, c 9.700, α 119.6, β 104.0, γ 90.9
Na 0.594 0.520 0.026
Na 0.864 0.818 0.306
Na 0.858 0.527 0.326
Na 0.127 0.819 0.626
Na 0.067 0.340 0.981
Na 0.051 0.669 0.999
Na 0.526 0.830 0.995
Na 0.727 0.126 0.286
Na 0.312 0.990 0.309
Na 0.353 0.338 0.321
Na 0.670 0.994 0.666
Na 0.648 0.689 0.661
Na 0.209 0.137 0.664
Na 0.214 0.527 0.667
Na 0.490 0.173 0.984
Ta 0.027 0.968 0.966
V 0.700 0.357 0.705
Sb 0.361 0.668 0.322
O 0.091 0.762 0.830
O 0.087 0.073 0.843
O 0.344 0.081 0.129
O 0.453 0.445 0.180
O 0.448 0.747 0.178
O 0.682 0.956 0.878
O 0.011 0.368 0.735
O 0.549 0.252 0.498
O 0.625 0.548 0.798
O 0.265 0.584 0.467
O 0.271 0.888 0.469
O 0.016 0.584 0.170
O 0.705 0.745 0.471
O 0.615 0.265 0.801
O 0.936 0.946 0.143
Na has 3 to 6 O at 2.21–2.61 Å; Ta has 5 O at 1.87–2.01 Å; V has 4 O at 1.71–1.72 Å; Sb has 6 O at 2.00–2.11 Å.
By those neighbours, the Na polyhedra share corners and edges with one another and form a three-dimensional network; no two Ta share an anion; no two V share an anion; no two Sb share an anion. All the bonds between cations and anions together form a three-dimensional network.
Volume 13.52 Å³/atom. Energy +13.2 meV/atom above DFT's lowest, where the learned potential had +12.8 above its own lowest of these.
On the final k-mesh, 4×3×3, the largest force is 0.016 eV/Å.
The gap is 2.11 eV, and the smallest direct one 2.13 eV.
The valence top lies at k = (0.500, 0.000, 0.000) in the calculated cell's axes, and is 98% O p. Its inverse masses along x, y and z are -0.01, 0.02 and 0.03 per electron mass.
The conduction bottom lies at k = (0.000, 0.000, 0.000) in the calculated cell's axes, and is 35% Na s, 22% O s, 21% O p, 7% V d and 6% Sb s. Its inverse masses along x, y and z are 1.50, 1.66 and 1.35 per electron mass.
The relaxation and the bands in r²SCAN+rVV10 took 16.48 CPU core-hours.
In our DFT code, on that code's own k-mesh, r²SCAN without rVV10 gives a gap of 2.24 eV and the hybrid with 35.4% exact exchange 5.07 eV. That share is 1/ε∞, with ε∞ = 2.82 from r²SCAN's linear response for F1-1, since this one's own ε∞ wasn't calculated. Adding the shift gives 4.94 eV.

S7, an ordered state, has 33 atoms in the cell that was calculated.
Its relaxation, from the learned potential's structure, with the volume in Å³/atom, the pressure in GPa, the largest force in eV/Å and the energy in meV/atom above the last step's:
13.508 -0.24 0.298 +1.26
13.239 +0.88 0.306 +0.62
13.271 +0.14 0.029 0.00
Relaxed:
Cm; a 14.331, b 9.749, c 6.408, α 90.0, β 102.0, γ 90.0
Na 4b 0.980 0.669 0.488
Na 4b 0.154 0.815 0.870
Na 2a 0.148 0.500 0.859
Na 4b 0.307 0.690 0.212
Na 2a 0.834 0.500 0.205
Na 2a 0.452 0.500 0.539
Na 4b 0.980 0.329 0.041
Na 4b 0.302 0.668 0.685
Na 4b 0.148 0.828 0.362
Ta 2a 0.792 0.500 0.689
V 2a 0.489 0.500 0.110
Sb 2a 0.144 0.500 0.353
O 4b 0.140 0.647 0.582
O 2a 0.001 0.500 0.274
O 4b 0.145 0.650 0.126
O 4b 0.820 0.642 0.913
O 2a 0.659 0.500 0.625
O 2a 0.287 0.500 0.421
O 2a 0.413 0.500 0.865
O 4b 0.972 0.142 0.257
O 4b 0.824 0.360 0.492
O 2a 0.605 0.500 0.081
Na has 4 to 6 O at 2.21–2.56 Å; Ta has 5 O at 1.86–1.98 Å; V has 4 O at 1.70–1.72 Å; Sb has 6 O at 2.00–2.06 Å.
By those neighbours, the Na polyhedra share corners and edges with one another and form a three-dimensional network; no two Ta share an anion; no two V share an anion; no two Sb share an anion. All the bonds between cations and anions together form a three-dimensional network.

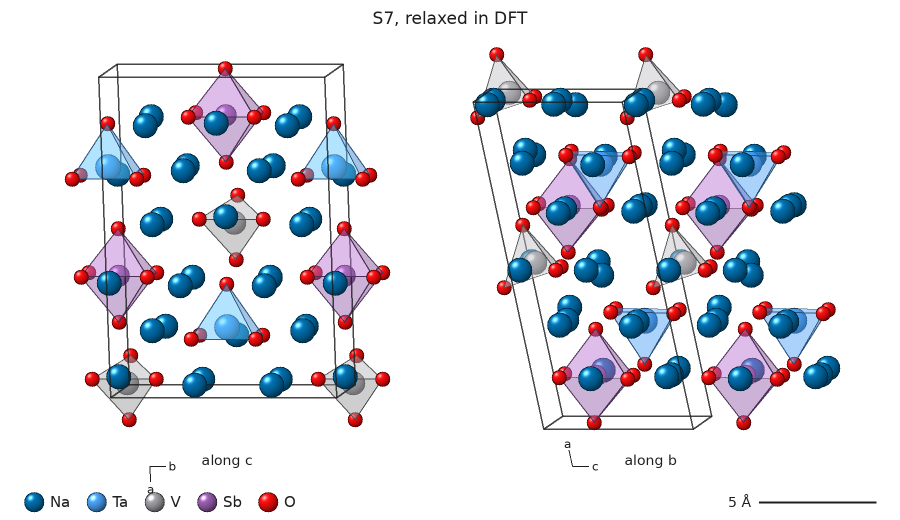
S7, relaxed in DFT, seen along c (left) and along b (right), with its conventional cell outlined. Polyhedra are drawn round Ta, V and Sb, and the bonds of Na are left out.

Volume 13.27 Å³/atom. Energy +3.4 meV/atom above DFT's lowest, where the learned potential had +4.2 above its own lowest of these.
On the final k-mesh, 4×3×3, the largest force is 0.030 eV/Å.
The gap is 2.28 eV, and direct.
The valence top lies at k = (0.000, 0.000, 0.000) in the calculated cell's axes, and is 99% O p. Its inverse masses along x, y and z are 0.03, 0.13 and 0.38 per electron mass.
The conduction bottom lies at k = (0.000, 0.000, 0.000) in the calculated cell's axes, and is 29% Na s, 21% V d, 18% O s, 16% O p and 6% Sb s. Its inverse masses along x, y and z are 1.65, 1.52 and 1.55 per electron mass.
The relaxation and the bands in r²SCAN+rVV10 took 901 s on 60 CPU cores (Intel(R) Xeon(R) Processor).
In our DFT code, on that code's own k-mesh, r²SCAN without rVV10 gives a gap of 2.38 eV and the hybrid with 35.4% exact exchange 5.28 eV. That share is 1/ε∞, with ε∞ = 2.82 from r²SCAN's linear response for F1-1, since this one's own ε∞ wasn't calculated. Adding the shift gives 5.19 eV.
The density of states per eV and atom, smeared by 0.1 eV, against the energy in eV from the valence top. An orbital's share counts only what lies in the atoms' spheres. Energies with no states are left out. Columns: total, O p, V d, Sb s, Sb p, Ta d.
-7.0: 0.03 0.01 0.00 0.01 0.00 0.00
-6.8: 0.22 0.06 0.00 0.08 0.00 0.00
-6.6: 0.05 0.02 0.00 0.02 0.00 0.00
-4.8: 0.02 0.01 0.00 0.00 0.00 0.00
-4.6: 0.45 0.23 0.10 0.00 0.00 0.00
-4.4: 0.81 0.41 0.17 0.00 0.00 0.00
-4.2: 0.23 0.12 0.04 0.00 0.00 0.00
-4.0: 0.01 0.01 0.00 0.00 0.00 0.00
-3.8: 0.26 0.16 0.00 0.00 0.00 0.01
-3.6: 0.67 0.36 0.01 0.00 0.03 0.05
-3.4: 1.06 0.57 0.01 0.00 0.05 0.09
-3.2: 1.10 0.61 0.01 0.00 0.04 0.08
-3.0: 0.63 0.37 0.00 0.00 0.01 0.03
-2.8: 0.21 0.13 0.00 0.00 0.00 0.01
-2.6: 0.01 0.00 0.00 0.00 0.00 0.00
-2.4: 0.16 0.11 0.00 0.00 0.00 0.00
-2.2: 0.75 0.49 0.00 0.00 0.00 0.00
-2.0: 0.61 0.40 0.00 0.00 0.00 0.00
-1.8: 0.77 0.48 0.00 0.00 0.00 0.00
-1.6: 0.36 0.22 0.00 0.00 0.00 0.00
-1.4: 0.30 0.20 0.00 0.00 0.00 0.00
-1.2: 0.74 0.49 0.00 0.00 0.00 0.00
-1.0: 0.77 0.52 0.00 0.00 0.00 0.00
-0.8: 0.95 0.65 0.00 0.00 0.00 0.00
-0.6: 1.06 0.74 0.00 0.00 0.00 0.00
-0.4: 0.28 0.20 0.00 0.00 0.00 0.00
-0.2: 0.63 0.46 0.00 0.00 0.00 0.00
0.0: 0.45 0.33 0.00 0.00 0.00 0.00
0.2: 0.02 0.01 0.00 0.00 0.00 0.00
2.4: 0.01 0.00 0.00 0.00 0.00 0.00
2.6: 0.18 0.03 0.10 0.00 0.00 0.00
2.8: 0.44 0.07 0.27 0.00 0.00 0.00
3.0: 0.13 0.02 0.04 0.00 0.00 0.00
3.2: 0.09 0.01 0.01 0.00 0.00 0.00
3.4: 0.06 0.01 0.00 0.00 0.00 0.00
3.6: 0.09 0.01 0.01 0.00 0.00 0.00
3.8: 0.11 0.02 0.02 0.00 0.00 0.00
4.0: 0.28 0.05 0.11 0.00 0.00 0.00
4.2: 0.54 0.10 0.24 0.00 0.00 0.00
4.4: 0.24 0.04 0.08 0.00 0.00 0.01
4.6: 0.16 0.02 0.01 0.01 0.00 0.01
4.8: 0.16 0.02 0.01 0.01 0.00 0.02
5.0: 0.20 0.03 0.01 0.01 0.00 0.04
5.2: 0.13 0.02 0.00 0.01 0.00 0.04
5.4: 0.42 0.07 0.00 0.01 0.00 0.18
5.6: 0.44 0.09 0.00 0.01 0.00 0.19
5.8: 0.22 0.05 0.00 0.02 0.00 0.04
6.0: 0.04 0.01 0.00 0.00 0.00 0.00
6.2: 0.07 0.01 0.00 0.00 0.00 0.00
6.4: 0.16 0.02 0.00 0.00 0.00 0.01
6.6: 0.10 0.01 0.00 0.00 0.00 0.01
6.8: 0.19 0.02 0.00 0.00 0.00 0.02
7.0: 0.18 0.02 0.00 0.00 0.00 0.01
7.2: 0.23 0.03 0.00 0.00 0.00 0.02
7.4: 0.20 0.03 0.00 0.00 0.00 0.01
7.6: 0.24 0.03 0.00 0.00 0.00 0.01
7.8: 0.26 0.03 0.00 0.00 0.01 0.01
8.0: 0.22 0.02 0.00 0.00 0.00 0.01
8.2: 0.24 0.02 0.00 0.00 0.01 0.01
8.4: 0.29 0.03 0.00 0.00 0.01 0.01
8.6: 0.26 0.03 0.00 0.00 0.01 0.00
8.8: 0.26 0.03 0.00 0.00 0.01 0.00
9.0: 0.33 0.04 0.00 0.00 0.01 0.01
9.2: 0.29 0.04 0.00 0.00 0.01 0.01
9.4: 0.35 0.04 0.00 0.00 0.01 0.01
9.6: 0.38 0.04 0.00 0.00 0.01 0.01
9.8: 0.31 0.04 0.00 0.00 0.02 0.01
10.0: 0.33 0.04 0.00 0.00 0.02 0.01
10.2: 0.34 0.05 0.00 0.00 0.02 0.01
10.4: 0.38 0.05 0.00 0.00 0.02 0.01
10.6: 0.39 0.06 0.00 0.00 0.02 0.02
10.8: 0.43 0.06 0.00 0.00 0.02 0.02
11.0: 0.41 0.06 0.00 0.00 0.01 0.02
11.2: 0.42 0.06 0.00 0.00 0.01 0.03
11.4: 0.49 0.06 0.00 0.00 0.01 0.02
11.6: 0.37 0.05 0.00 0.00 0.01 0.01
11.8: 0.41 0.05 0.00 0.00 0.01 0.01
12.0: 0.39 0.05 0.00 0.00 0.01 0.02
12.2: 0.22 0.02 0.00 0.00 0.01 0.01
12.4: 0.26 0.03 0.00 0.00 0.01 0.01

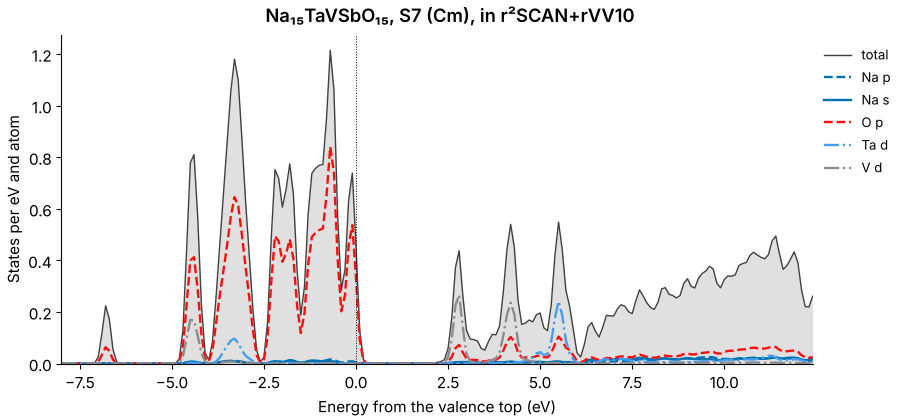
Density of states of S7, smeared by 0.1 eV. The gap on the k-mesh is 2.28 eV. The valence top has most weight on O p, and the conduction bottom on Na s. No bands along a path were calculated for this cell of 33 atoms.

S8, an ordered state, has 33 atoms in the cell that was calculated.
Its relaxation, from the learned potential's structure, with the volume in Å³/atom, the pressure in GPa, the largest force in eV/Å and the energy in meV/atom above the last step's:
13.245 -0.22 0.280 +1.19
12.981 +0.90 0.284 +0.64
13.027 +0.17 0.037 0.00
Relaxed:
P1; a 6.376, b 8.613, c 8.628, α 106.8, β 101.4, γ 100.6
Na 0.183 0.280 0.279
Na 0.341 0.304 0.955
Na 0.864 0.969 0.268
Na 0.215 0.964 0.619
Na 0.182 0.624 0.934
Na 0.706 0.954 0.604
Na 0.355 0.987 0.297
Na 0.864 0.617 0.625
Na 0.689 0.266 0.269
Na 0.526 0.310 0.593
Na 0.699 0.617 0.920
Na 0.358 0.640 0.637
Na 0.905 0.297 0.951
Na 0.003 0.659 0.260
Na 0.528 0.955 0.947
Ta 0.026 0.294 0.605
V 0.447 0.613 0.301
Sb 0.030 0.962 0.938
O 0.732 0.137 0.468
O 0.036 0.819 0.087
O 0.873 0.419 0.762
O 0.369 0.776 0.428
O 0.323 0.432 0.764
O 0.872 0.110 0.079
O 0.530 0.491 0.414
O 0.332 0.113 0.088
O 0.022 0.432 0.470
O 0.729 0.815 0.790
O 0.216 0.493 0.144
O 0.175 0.138 0.478
O 0.652 0.685 0.217
O 0.033 0.110 0.784
O 0.181 0.817 0.791
Na has 4 to 6 O at 2.18–2.55 Å; Ta has 5 O at 1.89–2.02 Å; V has 4 O at 1.71–1.73 Å; Sb has 6 O at 2.02–2.09 Å.
By those neighbours, the Na polyhedra share corners and edges with one another and form a three-dimensional network; no two Ta share an anion; no two V share an anion; no two Sb share an anion. All the bonds between cations and anions together form a three-dimensional network.

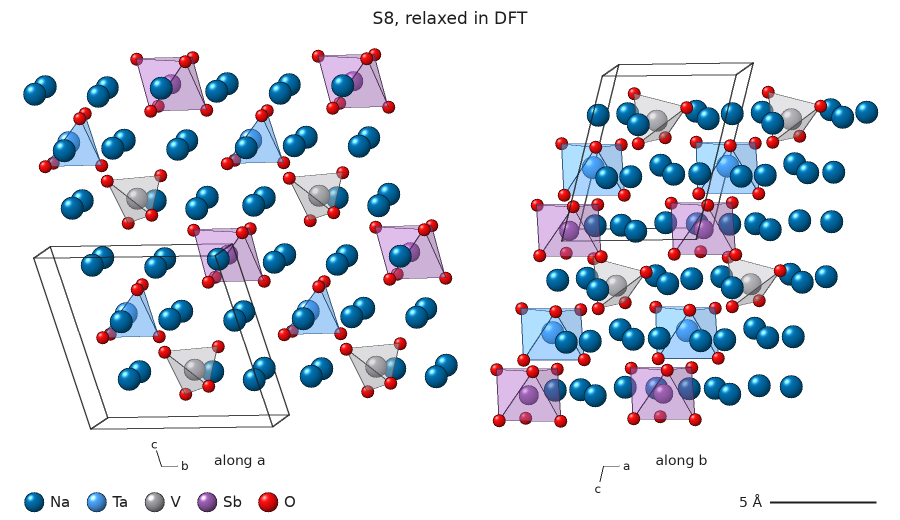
S8, relaxed in DFT, seen along a (left) and along b (right), with its conventional cell outlined. Polyhedra are drawn round Ta, V and Sb, and the bonds of Na are left out.

Volume 13.03 Å³/atom. Energy +2.1 meV/atom above DFT's lowest, where the learned potential had +4.8 above its own lowest of these.
On the final k-mesh, 4×3×3, the largest force is 0.039 eV/Å.
The gap is 2.54 eV, and the smallest direct one 2.57 eV.
The valence top lies at k = (0.000, 0.333, 0.333) in the calculated cell's axes, and is 99% O p. Its inverse masses along x, y and z are 0.24, 0.06 and 0.07 per electron mass.
The conduction bottom lies at k = (0.000, 0.000, 0.000) in the calculated cell's axes, and is 44% V d, 19% Na s, 16% O p, 12% O s and 4% Sb s. Its inverse masses along x, y and z are 1.46, 1.14 and 0.99 per electron mass.
The relaxation and the bands in r²SCAN+rVV10 took 1203 s on 60 CPU cores (Intel(R) Xeon(R) Processor).
In our DFT code, on that code's own k-mesh, r²SCAN without rVV10 gives a gap of 2.62 eV and the hybrid with 35.4% exact exchange 5.55 eV. That share is 1/ε∞, with ε∞ = 2.82 from r²SCAN's linear response for F1-1, since this one's own ε∞ wasn't calculated. Adding the shift gives 5.48 eV.
The density of states per eV and atom, smeared by 0.1 eV, against the energy in eV from the valence top. An orbital's share counts only what lies in the atoms' spheres. Energies with no states are left out. Columns: total, O p, V d, Sb s, Sb p, Ta d.
-7.0: 0.07 0.02 0.00 0.02 0.00 0.00
-6.8: 0.22 0.06 0.00 0.07 0.00 0.00
-6.6: 0.02 0.01 0.00 0.01 0.00 0.00
-4.6: 0.28 0.14 0.06 0.00 0.00 0.00
-4.4: 0.85 0.44 0.18 0.00 0.00 0.00
-4.2: 0.37 0.19 0.07 0.00 0.00 0.00
-4.0: 0.02 0.01 0.00 0.00 0.00 0.00
-3.8: 0.26 0.15 0.00 0.00 0.01 0.00
-3.6: 0.46 0.26 0.00 0.00 0.04 0.01
-3.4: 0.53 0.29 0.00 0.00 0.05 0.01
-3.2: 0.77 0.44 0.01 0.00 0.02 0.03
-3.0: 0.77 0.43 0.00 0.00 0.01 0.08
-2.8: 0.70 0.38 0.00 0.00 0.00 0.08
-2.6: 0.23 0.13 0.00 0.00 0.00 0.02
-2.4: 0.23 0.14 0.00 0.00 0.00 0.01
-2.2: 0.51 0.35 0.00 0.00 0.00 0.00
-2.0: 0.57 0.38 0.00 0.00 0.00 0.00
-1.8: 0.66 0.40 0.00 0.00 0.00 0.00
-1.6: 0.53 0.32 0.00 0.00 0.00 0.00
-1.4: 0.40 0.25 0.00 0.00 0.00 0.00
-1.2: 0.22 0.14 0.00 0.00 0.00 0.00
-1.0: 0.71 0.47 0.00 0.00 0.00 0.00
-0.8: 1.12 0.77 0.00 0.00 0.00 0.00
-0.6: 1.14 0.80 0.00 0.00 0.00 0.00
-0.4: 0.74 0.53 0.00 0.00 0.00 0.00
-0.2: 0.61 0.44 0.00 0.00 0.00 0.00
0.0: 0.62 0.45 0.00 0.00 0.00 0.00
0.2: 0.03 0.02 0.00 0.00 0.00 0.00
2.6: 0.12 0.02 0.07 0.00 0.00 0.00
2.8: 0.44 0.07 0.28 0.00 0.00 0.00
3.0: 0.11 0.02 0.05 0.00 0.00 0.00
3.2: 0.08 0.01 0.01 0.00 0.00 0.00
3.4: 0.10 0.01 0.01 0.00 0.00 0.00
3.6: 0.08 0.01 0.01 0.00 0.00 0.00
3.8: 0.09 0.01 0.02 0.00 0.00 0.00
4.0: 0.23 0.04 0.09 0.00 0.00 0.00
4.2: 0.50 0.10 0.22 0.00 0.00 0.00
4.4: 0.30 0.06 0.11 0.00 0.00 0.00
4.6: 0.14 0.02 0.02 0.00 0.00 0.01
4.8: 0.17 0.03 0.01 0.01 0.00 0.02
5.0: 0.19 0.03 0.01 0.01 0.00 0.02
5.2: 0.26 0.05 0.00 0.01 0.00 0.06
5.4: 0.46 0.08 0.00 0.01 0.00 0.20
5.6: 0.44 0.08 0.00 0.01 0.00 0.17
5.8: 0.24 0.05 0.00 0.01 0.00 0.07
6.0: 0.02 0.00 0.00 0.00 0.00 0.01
6.4: 0.01 0.00 0.00 0.00 0.00 0.00
6.6: 0.14 0.02 0.00 0.00 0.00 0.00
6.8: 0.14 0.02 0.00 0.00 0.00 0.01
7.0: 0.17 0.02 0.00 0.00 0.00 0.01
7.2: 0.18 0.02 0.00 0.00 0.00 0.01
7.4: 0.16 0.02 0.00 0.00 0.00 0.01
7.6: 0.16 0.02 0.00 0.00 0.00 0.01
7.8: 0.23 0.03 0.00 0.00 0.01 0.01
8.0: 0.27 0.03 0.00 0.00 0.01 0.01
8.2: 0.21 0.03 0.00 0.00 0.01 0.01
8.4: 0.29 0.04 0.00 0.00 0.01 0.01
8.6: 0.29 0.04 0.00 0.00 0.01 0.01
8.8: 0.28 0.03 0.00 0.00 0.01 0.01
9.0: 0.33 0.04 0.00 0.00 0.01 0.01
9.2: 0.33 0.04 0.00 0.00 0.01 0.01
9.4: 0.29 0.03 0.00 0.00 0.01 0.01
9.6: 0.32 0.04 0.00 0.00 0.01 0.01
9.8: 0.30 0.04 0.00 0.00 0.01 0.01
10.0: 0.34 0.05 0.00 0.00 0.02 0.01
10.2: 0.37 0.05 0.00 0.00 0.02 0.02
10.4: 0.36 0.05 0.00 0.00 0.02 0.02
10.6: 0.40 0.06 0.00 0.00 0.02 0.02
10.8: 0.41 0.06 0.00 0.00 0.02 0.02
11.0: 0.44 0.07 0.00 0.00 0.02 0.02
11.2: 0.49 0.07 0.00 0.00 0.01 0.02
11.4: 0.50 0.07 0.00 0.00 0.01 0.02
11.6: 0.41 0.06 0.00 0.00 0.01 0.02
11.8: 0.34 0.04 0.00 0.00 0.01 0.01
12.0: 0.35 0.04 0.00 0.00 0.01 0.01
12.2: 0.32 0.04 0.00 0.00 0.01 0.01
12.4: 0.29 0.03 0.00 0.00 0.01 0.00
12.6: 0.24 0.02 0.00 0.00 0.01 0.00
12.8: 0.26 0.02 0.00 0.00 0.01 0.00

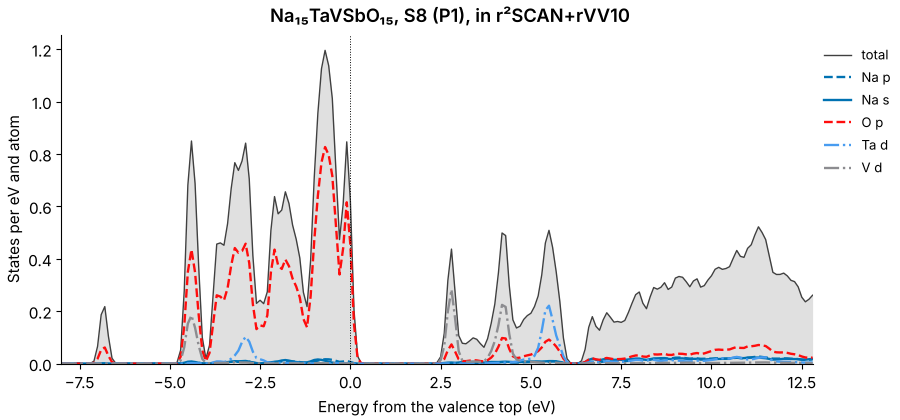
Density of states of S8, smeared by 0.1 eV. The gap on the k-mesh is 2.54 eV. The valence top has most weight on O p, and the conduction bottom on V d. No bands along a path were calculated for this cell of 33 atoms.

S9, an ordered state, has 33 atoms in the cell that was calculated.
Its relaxation, from the learned potential's structure, with the volume in Å³/atom, the pressure in GPa, the largest force in eV/Å and the energy in meV/atom above the last step's:
13.341 -0.25 0.279 +1.24
13.076 +0.94 0.287 +0.67
13.126 +0.14 0.025 0.00
Relaxed:
Cm; a 10.500, b 9.680, c 9.408, α 90.0, β 115.0, γ 90.0
Na 2a 0.288 0.500 0.858
Na 4b 0.798 0.675 0.401
Na 4b 0.982 0.164 0.239
Na 4b 0.140 0.314 0.555
Na 4b 0.959 0.830 0.708
Na 4b 0.134 0.658 0.064
Na 2a 0.628 0.500 0.588
Na 4b 0.788 0.691 0.873
Na 2a 0.964 0.500 0.202
Ta 2a 0.963 0.500 0.762
V 2a 0.593 0.500 0.017
Sb 2a 0.298 0.500 0.387
O 4b 0.950 0.851 0.459
O 2a 0.736 0.500 0.202
O 4b 0.989 0.143 0.992
O 4b 0.819 0.362 0.648
O 2a 0.645 0.500 0.868
O 2a 0.952 0.500 0.954
O 2a 0.307 0.500 0.177
O 4b 0.106 0.357 0.792
O 2a 0.293 0.500 0.600
O 4b 0.143 0.650 0.311
Na has 4 to 6 O at 2.22–2.57 Å; Ta has 5 O at 1.86–1.98 Å; V has 4 O at 1.70–1.75 Å; Sb has 6 O at 2.02–2.07 Å.
By those neighbours, the Na polyhedra share corners and edges with one another and form a three-dimensional network; no two Ta share an anion; no two V share an anion; no two Sb share an anion. All the bonds between cations and anions together form a three-dimensional network.

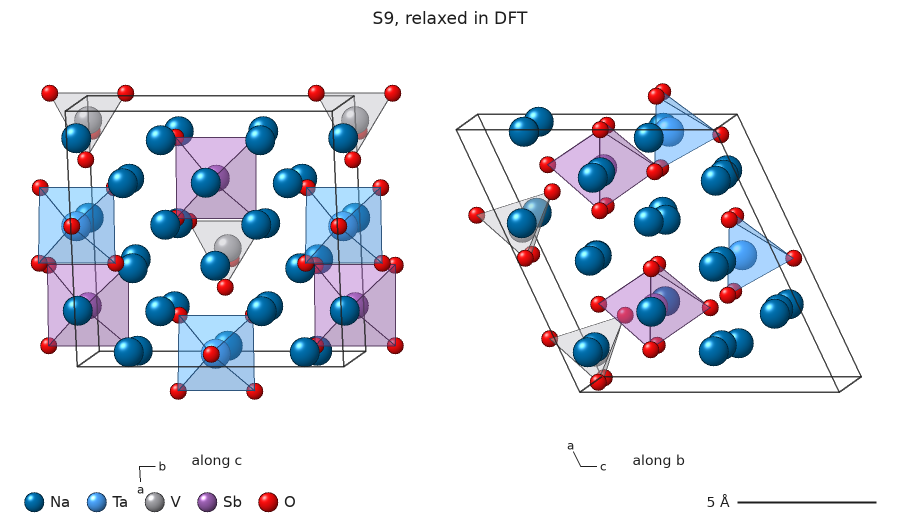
S9, relaxed in DFT, seen along c (left) and along b (right), with its conventional cell outlined. Polyhedra are drawn round Ta, V and Sb, and the bonds of Na are left out.

Volume 13.13 Å³/atom. Energy +3.6 meV/atom above DFT's lowest, where the learned potential had +5.2 above its own lowest of these.
On the final k-mesh, 4×4×3, the largest force is 0.028 eV/Å.
The gap is 2.36 eV, and the smallest direct one 2.43 eV.
The valence top lies at k = (0.500, 0.500, 0.333) in the calculated cell's axes, and is 98% O p. Its inverse masses along x, y and z are 0.12, 0.04 and 0.05 per electron mass.
The conduction bottom lies at k = (0.000, 0.000, 0.000) in the calculated cell's axes, and is 31% Na s, 21% O s, 17% V d, 16% O p and 7% Sb s. Its inverse masses along x, y and z are 1.76, 1.46 and 1.38 per electron mass.
The relaxation and the bands in r²SCAN+rVV10 took 1160 s on 60 CPU cores (AMD EPYC).
In our DFT code, on that code's own k-mesh, r²SCAN without rVV10 gives a gap of 2.46 eV and the hybrid with 35.4% exact exchange 5.38 eV. That share is 1/ε∞, with ε∞ = 2.82 from r²SCAN's linear response for F1-1, since this one's own ε∞ wasn't calculated. Adding the shift gives 5.28 eV.
The density of states per eV and atom, smeared by 0.1 eV, against the energy in eV from the valence top. An orbital's share counts only what lies in the atoms' spheres. Energies with no states are left out. Columns: total, O p, V d, Sb s, Sb p, Ta d.
-7.0: 0.02 0.01 0.00 0.01 0.00 0.00
-6.8: 0.22 0.06 0.00 0.07 0.00 0.00
-6.6: 0.07 0.02 0.00 0.02 0.00 0.00
-5.0: 0.03 0.01 0.01 0.00 0.00 0.00
-4.8: 0.61 0.31 0.14 0.00 0.00 0.00
-4.6: 0.76 0.38 0.15 0.00 0.00 0.00
-4.4: 0.12 0.06 0.02 0.00 0.00 0.00
-4.2: 0.08 0.05 0.00 0.00 0.00 0.00
-4.0: 0.25 0.15 0.00 0.00 0.00 0.01
-3.8: 0.52 0.29 0.00 0.00 0.00 0.06
-3.6: 0.77 0.42 0.01 0.00 0.02 0.07
-3.4: 1.22 0.68 0.01 0.00 0.06 0.07
-3.2: 0.88 0.50 0.00 0.00 0.04 0.04
-3.0: 0.22 0.12 0.00 0.00 0.01 0.01
-2.8: 0.01 0.00 0.00 0.00 0.00 0.00
-2.6: 0.11 0.08 0.00 0.00 0.00 0.00
-2.4: 0.72 0.49 0.00 0.00 0.00 0.00
-2.2: 0.49 0.31 0.00 0.00 0.00 0.00
-2.0: 0.56 0.35 0.00 0.00 0.00 0.01
-1.8: 0.55 0.33 0.00 0.00 0.00 0.00
-1.6: 0.36 0.23 0.00 0.00 0.00 0.00
-1.4: 0.53 0.35 0.00 0.00 0.00 0.00
-1.2: 0.70 0.47 0.00 0.00 0.00 0.00
-1.0: 0.63 0.43 0.00 0.00 0.00 0.00
-0.8: 0.89 0.61 0.00 0.00 0.00 0.00
-0.6: 0.96 0.67 0.00 0.00 0.00 0.00
-0.4: 0.45 0.33 0.00 0.00 0.00 0.00
-0.2: 0.47 0.34 0.00 0.00 0.00 0.00
0.0: 0.45 0.33 0.00 0.00 0.00 0.00
0.2: 0.03 0.02 0.00 0.00 0.00 0.00
2.2: 0.01 0.00 0.01 0.00 0.00 0.00
2.4: 0.33 0.06 0.22 0.00 0.00 0.00
2.6: 0.28 0.05 0.18 0.00 0.00 0.00
2.8: 0.05 0.01 0.01 0.00 0.00 0.00
3.0: 0.07 0.01 0.01 0.00 0.00 0.00
3.2: 0.11 0.01 0.02 0.00 0.00 0.00
3.4: 0.14 0.02 0.04 0.00 0.00 0.00
3.6: 0.28 0.05 0.10 0.00 0.00 0.00
3.8: 0.33 0.06 0.14 0.00 0.00 0.00
4.0: 0.22 0.05 0.09 0.00 0.00 0.00
4.2: 0.23 0.04 0.04 0.00 0.00 0.01
4.4: 0.17 0.03 0.02 0.00 0.00 0.01
4.6: 0.13 0.02 0.01 0.00 0.00 0.01
4.8: 0.17 0.03 0.01 0.01 0.00 0.02
5.0: 0.24 0.04 0.01 0.01 0.00 0.05
5.2: 0.33 0.06 0.00 0.02 0.00 0.12
5.4: 0.46 0.09 0.00 0.01 0.00 0.21
5.6: 0.28 0.06 0.00 0.01 0.00 0.08
5.8: 0.09 0.02 0.00 0.01 0.00 0.02
6.2: 0.04 0.00 0.00 0.00 0.00 0.00
6.4: 0.21 0.03 0.00 0.00 0.00 0.02
6.6: 0.15 0.02 0.00 0.00 0.00 0.01
6.8: 0.16 0.02 0.00 0.00 0.00 0.01
7.0: 0.20 0.02 0.00 0.00 0.00 0.01
7.2: 0.18 0.02 0.00 0.00 0.00 0.01
7.4: 0.21 0.02 0.00 0.00 0.00 0.01
7.6: 0.26 0.03 0.00 0.00 0.00 0.01
7.8: 0.28 0.03 0.00 0.00 0.01 0.01
8.0: 0.27 0.03 0.00 0.00 0.01 0.01
8.2: 0.26 0.03 0.00 0.00 0.01 0.01
8.4: 0.23 0.03 0.00 0.00 0.01 0.01
8.6: 0.24 0.03 0.00 0.00 0.01 0.01
8.8: 0.26 0.03 0.00 0.00 0.01 0.01
9.0: 0.25 0.03 0.00 0.00 0.01 0.01
9.2: 0.38 0.05 0.00 0.00 0.01 0.01
9.4: 0.39 0.05 0.00 0.00 0.01 0.01
9.6: 0.38 0.05 0.00 0.00 0.01 0.01
9.8: 0.34 0.05 0.00 0.00 0.02 0.01
10.0: 0.35 0.05 0.00 0.00 0.02 0.02
10.2: 0.35 0.05 0.00 0.00 0.02 0.02
10.4: 0.38 0.05 0.00 0.00 0.02 0.02
10.6: 0.43 0.06 0.01 0.00 0.02 0.02
10.8: 0.47 0.07 0.01 0.00 0.02 0.02
11.0: 0.39 0.05 0.00 0.00 0.01 0.02
11.2: 0.41 0.05 0.00 0.00 0.01 0.02
11.4: 0.38 0.05 0.00 0.00 0.01 0.02
11.6: 0.42 0.05 0.00 0.00 0.01 0.01
11.8: 0.41 0.05 0.00 0.00 0.01 0.01
12.0: 0.26 0.03 0.00 0.00 0.00 0.01
12.2: 0.33 0.04 0.00 0.00 0.01 0.01

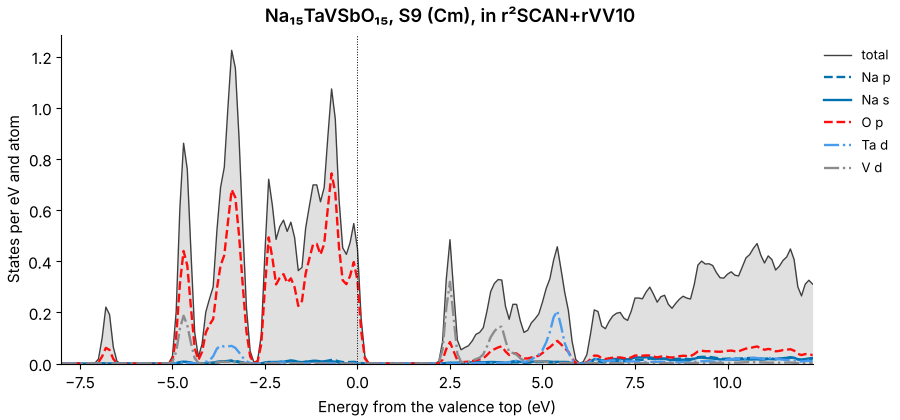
Density of states of S9, smeared by 0.1 eV. The gap on the k-mesh is 2.36 eV. The valence top has most weight on O p, and the conduction bottom on Na s. No bands along a path were calculated for this cell of 33 atoms.
